# The electronic structure of In4TeCl16, state by state

The nominal charges in In4TeCl16 are In +3, Te +4 and Cl -1. A search with a learned interatomic potential found its low states, of which a few were chosen to stand for the rest. The states were relaxed in DFT (VASP 6.6.1, r²SCAN+rVV10, PAW, a cutoff of 600 eV, no spin-orbit coupling and no U), keeping their symmetry. They were picked by the potential's energies, as the lowest states of the close polymorphs and of some unlike ones, so some low states are left out. The relaxations used a coarser k-mesh than the final energies and bands. A structure is given by its space group, its conventional cell in Å and degrees, and one atom of each site, with its Wyckoff position and fractional coordinates. Wave vectors and meshes refer to the primitive cell that was calculated, which isn't always the one printed. An atom's neighbours are those within 1.2 times the distance of its nearest, with each distance scaled by the two atoms' covalent radii, and any within the sum of those radii.

S1, an ordered state, has 42 atoms in the cell that was calculated.
Its relaxation, from the learned potential's structure, with the volume in Å³/atom, the pressure in GPa, the largest force in eV/Å and the energy in meV/atom above the last step's:
29.429 +1.36 0.440 +3.67
30.021 +1.09 0.441 +2.88
30.196 +0.13 0.045 +0.02
30.224 +0.15 0.014 0.00
30.494 -0.07 0.092 +0.20
30.339 0.00 0.018 +0.02
30.288 0.00 0.010 0.00
29.653 +0.35 0.096 +0.61
30.141 +0.09 0.013 0.00
Relaxed:
P1; a 6.420, b 11.156, c 17.805, α 96.0, β 93.4, γ 90.1
In 0.713 0.546 0.510
In 0.212 0.378 0.510
In 0.593 0.102 0.844
In 0.092 0.934 0.844
In 0.212 0.046 0.511
In 0.712 0.879 0.511
In 0.592 0.434 0.845
In 0.092 0.602 0.845
Te 0.986 0.181 0.177
Te 0.486 0.965 0.177
Cl 0.876 0.376 0.429
Cl 0.377 0.520 0.428
Cl 0.429 0.958 0.924
Cl 0.928 0.460 0.927
Cl 0.876 0.022 0.429
Cl 0.375 0.874 0.430
Cl 0.930 0.106 0.924
Cl 0.459 0.281 0.926
Cl 0.158 0.337 0.255
Cl 0.317 0.812 0.097
Cl 0.789 0.965 0.091
Cl 0.685 0.181 0.265
Cl 0.724 0.255 0.762
Cl 0.224 0.754 0.762
Cl 0.049 0.902 0.592
Cl 0.550 0.050 0.592
Cl 0.844 0.699 0.428
Cl 0.346 0.198 0.429
Cl 0.051 0.550 0.591
Cl 0.549 0.403 0.591
Cl 0.255 0.078 0.763
Cl 0.755 0.931 0.763
Cl 0.428 0.604 0.927
Cl 0.959 0.782 0.926
Cl 0.080 0.226 0.593
Cl 0.581 0.725 0.592
Cl 0.754 0.578 0.764
Cl 0.254 0.431 0.764
Cl 0.655 0.834 0.254
Cl 0.180 0.991 0.262
Cl 0.289 0.153 0.091
Cl 0.815 0.309 0.098
In has 6 Cl at 2.52–2.54 Å; Te has 4 Cl at 2.33–2.55 Å.
By those neighbours, the In polyhedra share edges with one another and form sheets; no two Te share an anion. All the bonds between cations and anions together form isolated groups and sheets.

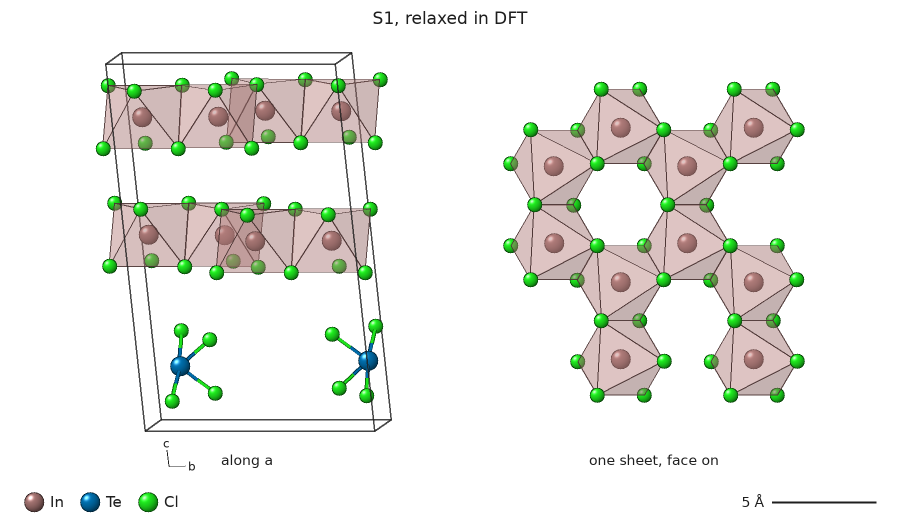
S1, relaxed in DFT, seen along a (left) and as one sheet, face on (right), with its conventional cell outlined. Polyhedra are drawn round In.

Volume 30.14 Å³/atom. Energy +0.1 meV/atom above DFT's lowest, where the learned potential had 0.0 above its own lowest of these.
On the final k-mesh, 4×2×2, the largest force is 0.019 eV/Å.
The gap is 3.36 eV, and the smallest direct one 3.37 eV.
The valence top lies at k = (0.000, 0.500, 0.500) in the calculated cell's axes, and is 74% Cl p, 21% Te s and 4% Te p. Its inverse masses along x, y and z are 0.18, 0.08 and 0.06 per electron mass.
The conduction bottom lies at k = (0.000, 0.000, 0.500) in the calculated cell's axes, and is 34% Te p, 28% Cl p, 26% In s and 10% Cl s. Its inverse masses along x, y and z are 0.97, 0.77 and 0.71 per electron mass.
The relaxation and the bands in r²SCAN+rVV10 took 7757 s on 16 CPU cores (AMD EPYC).
In our DFT code, on that code's own k-mesh, r²SCAN without rVV10 gives a gap of 3.42 eV and the hybrid with 33.1% exact exchange 5.38 eV. That share is 1/ε∞, with ε∞ = 3.02 from r²SCAN's linear response for S8, since this one's own ε∞ wasn't calculated. Adding the shift gives 5.31 eV.
The density of states per eV and atom, smeared by 0.1 eV, against the energy in eV from the valence top. An orbital's share counts only what lies in the atoms' spheres. Energies with no states are left out. Columns: total, Cl p, In s, In p, In d, Te p.
-5.8: 0.06 0.01 0.02 0.00 0.00 0.00
-5.6: 0.36 0.07 0.12 0.00 0.00 0.00
-5.4: 0.40 0.08 0.13 0.00 0.00 0.00
-5.2: 0.19 0.04 0.06 0.00 0.00 0.00
-5.0: 0.50 0.11 0.14 0.00 0.00 0.01
-4.8: 0.71 0.16 0.11 0.00 0.00 0.07
-4.6: 0.40 0.09 0.02 0.00 0.00 0.06
-4.4: 0.24 0.06 0.00 0.00 0.00 0.05
-4.2: 0.34 0.08 0.00 0.00 0.00 0.06
-4.0: 0.25 0.07 0.00 0.01 0.00 0.02
-3.8: 0.64 0.19 0.00 0.06 0.00 0.00
-3.6: 0.77 0.24 0.00 0.07 0.00 0.00
-3.4: 0.58 0.18 0.00 0.05 0.00 0.00
-3.2: 0.71 0.23 0.00 0.05 0.01 0.00
-3.0: 0.77 0.26 0.00 0.05 0.01 0.00
-2.8: 0.49 0.17 0.00 0.03 0.01 0.00
-2.6: 0.60 0.22 0.00 0.04 0.01 0.00
-2.4: 0.79 0.29 0.00 0.03 0.01 0.00
-2.2: 1.22 0.45 0.00 0.02 0.01 0.00
-2.0: 1.26 0.48 0.00 0.02 0.01 0.00
-1.8: 1.31 0.52 0.00 0.01 0.02 0.00
-1.6: 1.73 0.70 0.00 0.01 0.03 0.00
-1.4: 2.44 1.02 0.00 0.01 0.05 0.00
-1.2: 2.45 1.05 0.00 0.01 0.04 0.00
-1.0: 2.32 1.02 0.00 0.00 0.03 0.00
-0.8: 0.80 0.36 0.00 0.00 0.01 0.00
-0.6: 0.03 0.01 0.00 0.00 0.00 0.00
-0.4: 0.10 0.04 0.00 0.00 0.00 0.00
-0.2: 0.23 0.09 0.00 0.00 0.00 0.01
0.0: 0.14 0.05 0.00 0.00 0.00 0.00
0.2: 0.01 0.00 0.00 0.00 0.00 0.00
3.2: 0.01 0.00 0.00 0.00 0.00 0.00
3.4: 0.18 0.03 0.01 0.00 0.00 0.05
3.6: 0.53 0.10 0.06 0.00 0.00 0.13
3.8: 0.81 0.17 0.27 0.00 0.00 0.10
4.0: 1.18 0.26 0.52 0.00 0.00 0.08
4.2: 0.56 0.13 0.19 0.00 0.00 0.08
4.4: 0.05 0.01 0.01 0.00 0.00 0.01
6.2: 0.01 0.00 0.00 0.00 0.00 0.00
6.4: 0.05 0.00 0.00 0.01 0.00 0.00
6.6: 0.04 0.00 0.00 0.01 0.00 0.00
6.8: 0.41 0.02 0.00 0.11 0.00 0.00
7.0: 0.42 0.02 0.00 0.11 0.00 0.00
7.2: 0.44 0.03 0.00 0.10 0.00 0.00
7.4: 0.58 0.04 0.00 0.14 0.00 0.00
7.6: 0.57 0.05 0.00 0.14 0.00 0.00
7.8: 0.70 0.05 0.00 0.17 0.00 0.00
8.0: 0.58 0.05 0.00 0.13 0.00 0.00
8.2: 0.66 0.05 0.00 0.13 0.00 0.00
8.4: 0.70 0.05 0.00 0.14 0.00 0.00
8.6: 0.76 0.05 0.00 0.14 0.01 0.00

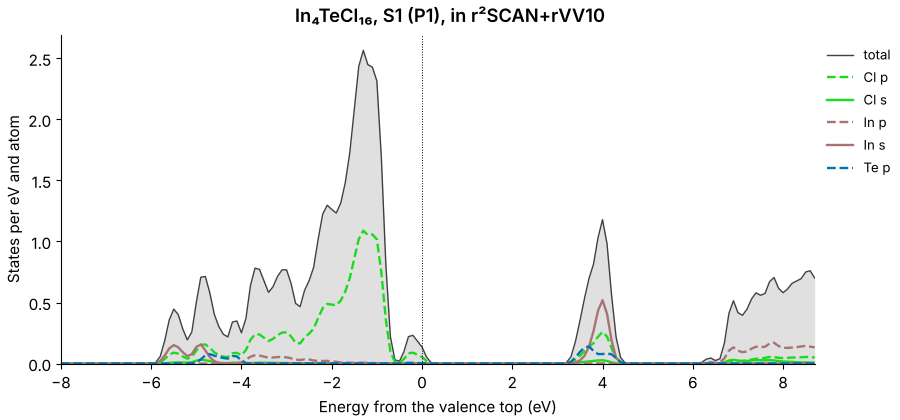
Density of states of S1, smeared by 0.1 eV. The gap on the k-mesh is 3.36 eV. The valence top has most weight on Cl p, and the conduction bottom on Te p. No bands along a path were calculated for this cell of 42 atoms.

S157, an ordered state, has 42 atoms in the cell that was calculated.
Its relaxation, from the learned potential's structure, with the volume in Å³/atom, the pressure in GPa, the largest force in eV/Å and the energy in meV/atom above the last step's:
27.317 +1.37 0.414 +3.04
27.867 +1.01 0.410 +2.82
27.691 +0.04 0.041 0.00
27.693 +0.07 0.013 0.00
Relaxed:
I41md; a 15.227, b 15.227, c 10.033, α 90.0, β 90.0, γ 90.0
In 16c 0.123 0.251 0.494
Te 4a 0.000 0.500 0.206
Cl 16c 0.739 0.871 0.994
Cl 16c 0.236 0.871 0.494
Cl 8b 0.000 0.613 0.050
Cl 8b 0.000 0.839 0.970
Cl 8b 0.134 0.000 0.225
Cl 8b 0.640 0.000 0.263
In has 6 Cl at 2.52–2.57 Å; Te has 4 Cl at 2.32–2.46 Å.
By those neighbours, the In polyhedra share edges with one another and form a three-dimensional network; no two Te share an anion. All the bonds between cations and anions together form isolated groups and a three-dimensional network.

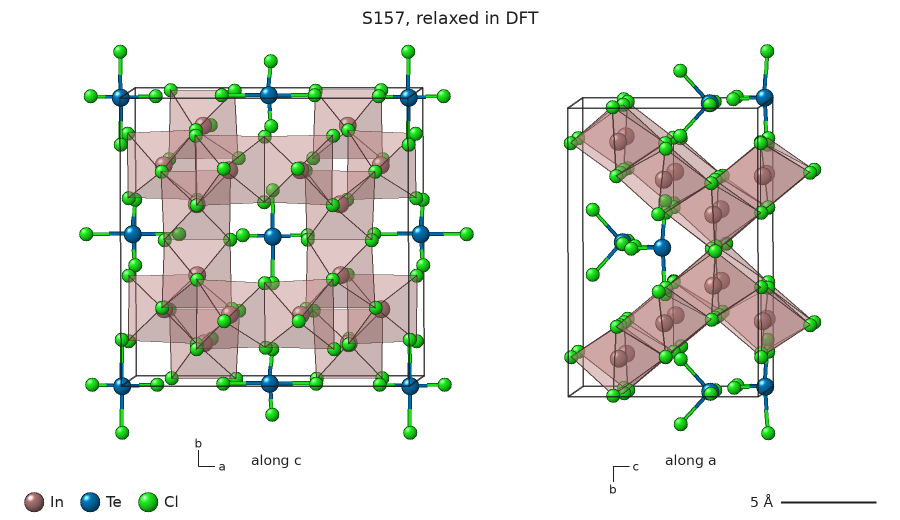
S157, relaxed in DFT, seen along c (left) and along a (right), with its conventional cell outlined. Polyhedra are drawn round In.

Volume 27.69 Å³/atom. Energy +11.7 meV/atom above DFT's lowest, where the learned potential had +8.7 above its own lowest of these.
On the final k-mesh, 3×2×2, the largest force is 0.014 eV/Å.
The gap is 3.00 eV, and direct.
The valence top lies at k = (0.000, 0.000, 0.000) in the calculated cell's axes, and is 76% Cl p, 13% Te s and 8% Te p. Its inverse masses along x, y and z are 0.43, 0.43 and 0.19 per electron mass.
The conduction bottom lies at k = (0.000, 0.000, 0.000) in the calculated cell's axes, and is 46% Te p, 30% Cl p, 16% In s, 4% Cl s and 4% Te d, 2-fold degenerate or nearly so. Its inverse masses along x, y and z, as a mean over those bands, are 0.25, 0.25 and 0.49 per electron mass.
The relaxation and the bands in r²SCAN+rVV10 took 6807 s on 16 CPU cores (Intel(R) Xeon(R) Processor).
In our DFT code, on that code's own k-mesh, r²SCAN without rVV10 gives a gap of 3.02 eV and the hybrid with 33.1% exact exchange 5.14 eV. That share is 1/ε∞, with ε∞ = 3.02 from r²SCAN's linear response for S8, since this one's own ε∞ wasn't calculated. Adding the shift gives 5.12 eV.
The density of states per eV and atom, smeared by 0.1 eV, against the energy in eV from the valence top. An orbital's share counts only what lies in the atoms' spheres. Energies with no states are left out. Columns: total, Cl p, In s, In p, Te p.
-6.2: 0.05 0.01 0.02 0.00 0.00
-6.0: 0.35 0.07 0.12 0.00 0.00
-5.8: 0.34 0.07 0.11 0.00 0.00
-5.6: 0.32 0.07 0.10 0.00 0.00
-5.4: 0.38 0.08 0.11 0.00 0.00
-5.2: 0.43 0.09 0.12 0.00 0.00
-5.0: 0.22 0.06 0.01 0.00 0.03
-4.8: 0.29 0.07 0.00 0.00 0.05
-4.6: 0.28 0.07 0.00 0.00 0.05
-4.4: 0.58 0.14 0.00 0.01 0.09
-4.2: 0.61 0.18 0.00 0.04 0.03
-4.0: 0.89 0.27 0.00 0.07 0.01
-3.8: 0.74 0.23 0.00 0.06 0.00
-3.6: 0.67 0.22 0.00 0.05 0.00
-3.4: 0.64 0.22 0.00 0.04 0.00
-3.2: 0.70 0.24 0.00 0.04 0.00
-3.0: 0.60 0.21 0.00 0.03 0.00
-2.8: 0.48 0.18 0.00 0.02 0.00
-2.6: 0.83 0.31 0.00 0.02 0.00
-2.4: 1.41 0.53 0.00 0.02 0.00
-2.2: 1.36 0.53 0.00 0.01 0.00
-2.0: 1.61 0.65 0.00 0.01 0.00
-1.8: 2.16 0.90 0.00 0.01 0.00
-1.6: 2.31 0.99 0.00 0.00 0.00
-1.4: 1.96 0.86 0.00 0.00 0.00
-1.2: 0.29 0.13 0.00 0.00 0.00
-1.0: 0.34 0.14 0.00 0.00 0.00
-0.8: 0.98 0.42 0.00 0.00 0.00
-0.6: 0.55 0.23 0.00 0.00 0.00
-0.4: 0.04 0.02 0.00 0.00 0.00
-0.2: 0.26 0.10 0.00 0.00 0.01
0.0: 0.19 0.07 0.00 0.00 0.01
0.2: 0.01 0.00 0.00 0.00 0.00
2.8: 0.02 0.00 0.00 0.00 0.00
3.0: 0.34 0.06 0.02 0.00 0.09
3.2: 0.37 0.07 0.04 0.00 0.08
3.4: 0.59 0.12 0.22 0.00 0.05
3.6: 1.31 0.29 0.65 0.00 0.04
3.8: 0.24 0.05 0.12 0.00 0.01
4.6: 0.17 0.04 0.00 0.00 0.05
4.8: 0.29 0.06 0.00 0.00 0.09
5.0: 0.01 0.00 0.00 0.00 0.00
6.2: 0.12 0.01 0.00 0.03 0.00
6.4: 0.31 0.02 0.00 0.08 0.00
6.6: 0.32 0.02 0.00 0.08 0.00
6.8: 0.49 0.03 0.00 0.12 0.00
7.0: 0.63 0.05 0.00 0.16 0.00
7.2: 0.68 0.05 0.00 0.18 0.00
7.4: 0.40 0.03 0.00 0.10 0.00
7.6: 0.52 0.04 0.00 0.13 0.00
7.8: 0.49 0.04 0.00 0.13 0.00
8.0: 0.64 0.05 0.00 0.18 0.00
8.2: 0.55 0.04 0.00 0.14 0.00
8.4: 0.61 0.04 0.00 0.10 0.00
8.6: 0.85 0.05 0.00 0.10 0.00

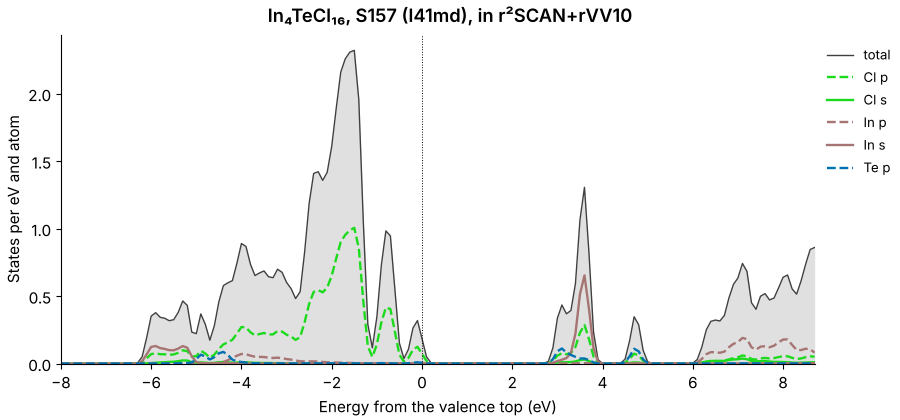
Density of states of S157, smeared by 0.1 eV. The gap on the k-mesh is 3.00 eV. The valence top has most weight on Cl p, and the conduction bottom on Te p. No bands along a path were calculated for this cell of 42 atoms.

S17, an ordered state, has 42 atoms in the cell that was calculated.
Its relaxation, from the learned potential's structure, with the volume in Å³/atom, the pressure in GPa, the largest force in eV/Å and the energy in meV/atom above the last step's:
28.410 +1.41 0.413 +3.52
28.981 +1.14 0.414 +2.62
29.208 +0.10 0.044 +0.06
29.111 +0.03 0.035 0.00
Relaxed:
P-1; a 6.384, b 11.189, c 17.307, α 85.2, β 83.0, γ 89.9
In 2i 0.356 0.561 0.173
In 2i 0.856 0.394 0.173
In 2i 0.647 0.107 0.829
In 2i 0.147 0.938 0.828
Te 2i 0.465 0.178 0.516
Cl 2i 0.149 0.395 0.258
Cl 2i 0.650 0.538 0.258
Cl 2i 0.853 0.964 0.743
Cl 2i 0.647 0.895 0.257
Cl 2i 0.817 0.284 0.743
Cl 2i 0.671 0.349 0.465
Cl 2i 0.807 0.708 0.419
Cl 2i 0.715 0.822 0.591
Cl 2i 0.470 0.262 0.912
Cl 2i 0.968 0.762 0.912
Cl 2i 0.054 0.914 0.088
Cl 2i 0.556 0.062 0.088
Cl 2i 0.682 0.217 0.256
Cl 2i 0.058 0.562 0.089
Cl 2i 0.558 0.415 0.089
Cl 2i 0.249 0.964 0.562
In has 6 Cl at 2.52–2.55 Å; Te has 4 Cl at 2.30–2.73 Å (uncounted ones from 2.77).
By those neighbours, the In polyhedra share edges with one another and form sheets; no two Te share an anion. All the bonds between cations and anions together form isolated groups and sheets.

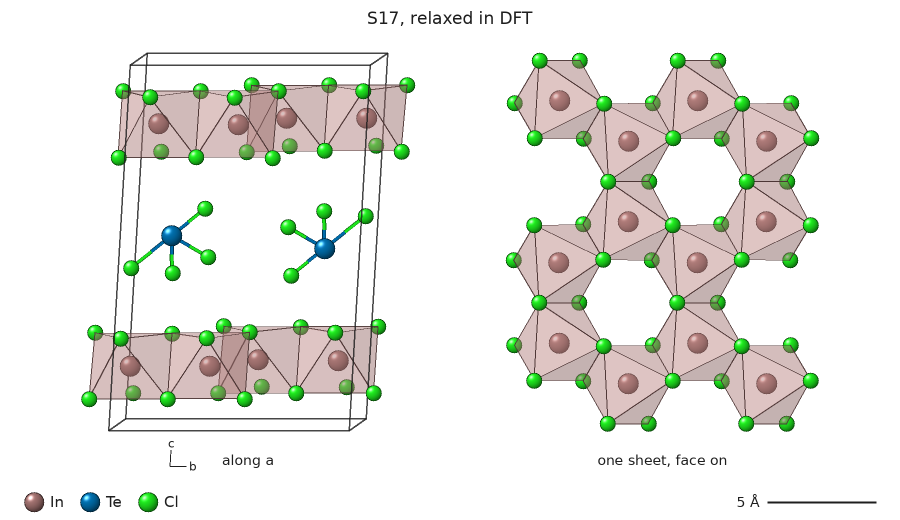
S17, relaxed in DFT, seen along a (left) and as one sheet, face on (right), with its conventional cell outlined. Polyhedra are drawn round In.

Volume 29.11 Å³/atom. Energy +4.6 meV/atom above DFT's lowest, where the learned potential had +1.7 above its own lowest of these.
On the final k-mesh, 4×2×2, the largest force is 0.033 eV/Å.
The gap is 3.38 eV, and the smallest direct one 3.39 eV.
The valence top lies at k = (0.250, 0.500, 0.000) in the calculated cell's axes, and is 77% Cl p, 14% Te s and 7% Te p. Its inverse masses along x, y and z are 0.12, 0.45 and 0.01 per electron mass.
The conduction bottom lies at k = (0.000, 0.000, 0.500) in the calculated cell's axes, and is 41% In s, 26% Cl p, 19% Te p and 10% Cl s. Its inverse masses along x, y and z are 0.90, 0.94 and 0.73 per electron mass.
The relaxation and the bands in r²SCAN+rVV10 took 4040 s on 16 CPU cores (AMD EPYC).
In our DFT code, on that code's own k-mesh, r²SCAN without rVV10 gives a gap of 3.47 eV and the hybrid with 33.1% exact exchange 5.64 eV. That share is 1/ε∞, with ε∞ = 3.02 from r²SCAN's linear response for S8, since this one's own ε∞ wasn't calculated. Adding the shift gives 5.55 eV.
The density of states per eV and atom, smeared by 0.1 eV, against the energy in eV from the valence top. An orbital's share counts only what lies in the atoms' spheres. Energies with no states are left out. Columns: total, Cl p, In s, In p, Te p.
-5.8: 0.05 0.01 0.02 0.00 0.00
-5.6: 0.35 0.07 0.12 0.00 0.00
-5.4: 0.41 0.08 0.14 0.00 0.00
-5.2: 0.20 0.04 0.07 0.00 0.00
-5.0: 0.48 0.10 0.14 0.00 0.00
-4.8: 0.36 0.08 0.10 0.00 0.00
-4.6: 0.15 0.04 0.01 0.00 0.02
-4.4: 0.50 0.12 0.00 0.00 0.09
-4.2: 0.20 0.05 0.00 0.00 0.03
-4.0: 0.57 0.14 0.00 0.01 0.08
-3.8: 0.80 0.23 0.00 0.06 0.04
-3.6: 0.76 0.23 0.00 0.06 0.01
-3.4: 0.59 0.19 0.00 0.05 0.00
-3.2: 0.71 0.23 0.00 0.05 0.00
-3.0: 0.77 0.26 0.00 0.05 0.00
-2.8: 0.51 0.18 0.00 0.03 0.00
-2.6: 0.58 0.21 0.00 0.04 0.00
-2.4: 0.59 0.22 0.00 0.03 0.00
-2.2: 0.89 0.33 0.00 0.02 0.00
-2.0: 1.12 0.42 0.00 0.02 0.00
-1.8: 1.27 0.49 0.00 0.01 0.00
-1.6: 1.67 0.67 0.00 0.01 0.00
-1.4: 2.36 0.98 0.00 0.01 0.00
-1.2: 2.38 1.01 0.00 0.01 0.00
-1.0: 2.20 0.96 0.00 0.00 0.00
-0.8: 0.87 0.38 0.00 0.00 0.00
-0.6: 0.59 0.26 0.00 0.00 0.00
-0.4: 0.39 0.17 0.00 0.00 0.00
-0.2: 0.16 0.06 0.00 0.00 0.00
0.0: 0.33 0.13 0.00 0.00 0.01
0.2: 0.02 0.01 0.00 0.00 0.00
3.2: 0.01 0.00 0.00 0.00 0.00
3.4: 0.24 0.04 0.02 0.00 0.05
3.6: 0.28 0.05 0.04 0.00 0.05
3.8: 0.55 0.11 0.26 0.00 0.02
4.0: 1.12 0.24 0.53 0.00 0.05
4.2: 0.48 0.11 0.19 0.00 0.04
4.4: 0.36 0.07 0.01 0.00 0.10
4.6: 0.24 0.05 0.00 0.00 0.08
4.8: 0.06 0.01 0.00 0.00 0.02
6.2: 0.01 0.00 0.00 0.00 0.00
6.4: 0.05 0.00 0.00 0.01 0.00
6.6: 0.04 0.00 0.00 0.01 0.00
6.8: 0.37 0.02 0.00 0.09 0.00
7.0: 0.41 0.02 0.00 0.11 0.00
7.2: 0.37 0.02 0.00 0.10 0.00
7.4: 0.58 0.04 0.00 0.15 0.00
7.6: 0.63 0.05 0.00 0.15 0.00
7.8: 0.66 0.05 0.00 0.16 0.00
8.0: 0.51 0.04 0.00 0.12 0.00
8.2: 0.60 0.05 0.00 0.14 0.00
8.4: 0.66 0.05 0.00 0.14 0.00
8.6: 0.62 0.04 0.00 0.13 0.00
8.8: 0.67 0.04 0.00 0.11 0.00
9.0: 0.76 0.05 0.00 0.09 0.00

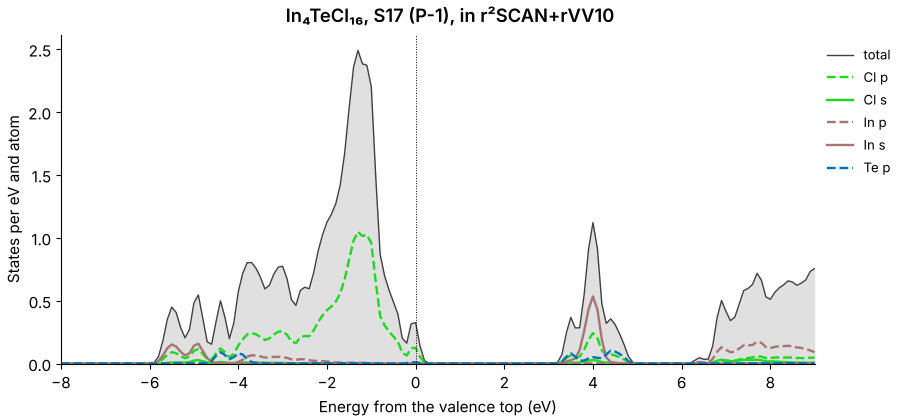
Density of states of S17, smeared by 0.1 eV. The gap on the k-mesh is 3.38 eV. The valence top has most weight on Cl p, and the conduction bottom on In s. No bands along a path were calculated for this cell of 42 atoms.

S2, an ordered state, has 42 atoms in the cell that was calculated.
Its relaxation, from the learned potential's structure, with the volume in Å³/atom, the pressure in GPa, the largest force in eV/Å and the energy in meV/atom above the last step's:
29.427 +1.37 0.441 +3.74
30.019 +1.12 0.440 +2.90
30.286 +0.12 0.043 +0.01
30.228 +0.06 0.011 -0.01
30.140 +0.06 0.019 0.00
Relaxed:
P1; a 6.421, b 11.151, c 17.816, α 84.0, β 86.1, γ 89.9
In 0.295 0.546 0.490
In 0.795 0.379 0.489
In 0.180 0.101 0.155
In 0.680 0.934 0.155
In 0.793 0.046 0.491
In 0.293 0.879 0.491
In 0.184 0.434 0.156
In 0.684 0.601 0.156
Te 0.572 0.514 0.822
Te 0.073 0.299 0.823
Cl 0.104 0.375 0.570
Cl 0.604 0.523 0.570
Cl 0.051 0.282 0.075
Cl 0.553 0.780 0.073
Cl 0.100 0.021 0.573
Cl 0.600 0.876 0.573
Cl 0.524 0.456 0.076
Cl 0.022 0.604 0.075
Cl 0.430 0.668 0.742
Cl 0.218 0.144 0.901
Cl 0.741 0.299 0.910
Cl 0.906 0.515 0.737
Cl 0.314 0.252 0.238
Cl 0.814 0.755 0.237
Cl 0.985 0.902 0.410
Cl 0.484 0.049 0.410
Cl 0.133 0.698 0.572
Cl 0.633 0.199 0.572
Cl 0.987 0.550 0.408
Cl 0.488 0.402 0.408
Cl 0.840 0.078 0.236
Cl 0.340 0.929 0.236
Cl 0.017 0.959 0.073
Cl 0.517 0.103 0.073
Cl 0.955 0.225 0.408
Cl 0.456 0.727 0.408
Cl 0.344 0.579 0.237
Cl 0.845 0.430 0.238
Cl 0.929 0.172 0.744
Cl 0.406 0.327 0.737
Cl 0.237 0.488 0.907
Cl 0.713 0.645 0.900
In has 6 Cl at 2.52–2.54 Å; Te has 4 Cl at 2.34–2.55 Å.
By those neighbours, the In polyhedra share edges with one another and form sheets; no two Te share an anion. All the bonds between cations and anions together form isolated groups and sheets.

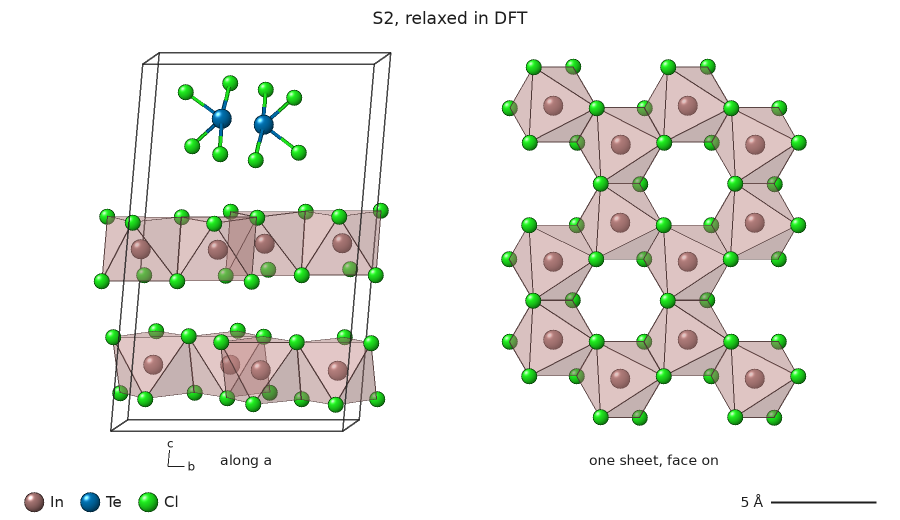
S2, relaxed in DFT, seen along a (left) and as one sheet, face on (right), with its conventional cell outlined. Polyhedra are drawn round In.

Volume 30.14 Å³/atom. Energy +0.3 meV/atom above DFT's lowest, where the learned potential had +0.2 above its own lowest of these.
On the final k-mesh, 4×2×2, the largest force is 0.024 eV/Å.
The gap is 3.34 eV, and the smallest direct one 3.35 eV.
The valence top lies at k = (0.000, 0.500, 0.500) in the calculated cell's axes, and is 74% Cl p, 21% Te s and 4% Te p. Its inverse masses along x, y and z are 0.21, 0.07 and 0.06 per electron mass.
The conduction bottom lies at k = (0.000, 0.000, 0.500) in the calculated cell's axes, and is 33% Te p, 28% In s, 27% Cl p and 10% Cl s. Its inverse masses along x, y and z are 0.98, 0.81 and 0.76 per electron mass.
The relaxation and the bands in r²SCAN+rVV10 took 4862 s on 16 CPU cores (AMD EPYC).
In our DFT code, on that code's own k-mesh, r²SCAN without rVV10 gives a gap of 3.42 eV and the hybrid with 33.1% exact exchange 5.37 eV. That share is 1/ε∞, with ε∞ = 3.02 from r²SCAN's linear response for S8, since this one's own ε∞ wasn't calculated. Adding the shift gives 5.30 eV.
The density of states per eV and atom, smeared by 0.1 eV, against the energy in eV from the valence top. An orbital's share counts only what lies in the atoms' spheres. Energies with no states are left out. Columns: total, Cl p, In s, In p, In d, Te p.
-5.8: 0.07 0.01 0.02 0.00 0.00 0.00
-5.6: 0.38 0.08 0.13 0.00 0.00 0.00
-5.4: 0.40 0.08 0.13 0.00 0.00 0.00
-5.2: 0.19 0.04 0.06 0.00 0.00 0.00
-5.0: 0.54 0.12 0.15 0.00 0.00 0.01
-4.8: 0.68 0.15 0.10 0.00 0.00 0.07
-4.6: 0.38 0.09 0.02 0.00 0.00 0.06
-4.4: 0.24 0.06 0.00 0.00 0.00 0.04
-4.2: 0.34 0.09 0.00 0.00 0.00 0.06
-4.0: 0.25 0.07 0.00 0.01 0.00 0.02
-3.8: 0.68 0.21 0.00 0.06 0.00 0.00
-3.6: 0.79 0.25 0.00 0.07 0.00 0.00
-3.4: 0.57 0.18 0.00 0.05 0.00 0.00
-3.2: 0.70 0.23 0.00 0.05 0.01 0.00
-3.0: 0.78 0.26 0.00 0.05 0.01 0.00
-2.8: 0.45 0.16 0.00 0.03 0.01 0.00
-2.6: 0.62 0.22 0.00 0.04 0.01 0.00
-2.4: 0.83 0.30 0.00 0.03 0.01 0.00
-2.2: 1.24 0.46 0.00 0.02 0.01 0.00
-2.0: 1.25 0.48 0.00 0.02 0.01 0.00
-1.8: 1.35 0.53 0.00 0.01 0.02 0.00
-1.6: 1.76 0.72 0.00 0.01 0.03 0.00
-1.4: 2.39 1.00 0.00 0.01 0.05 0.00
-1.2: 2.54 1.09 0.00 0.01 0.05 0.00
-1.0: 2.22 0.98 0.00 0.00 0.03 0.00
-0.8: 0.70 0.31 0.00 0.00 0.00 0.00
-0.6: 0.03 0.01 0.00 0.00 0.00 0.00
-0.4: 0.10 0.04 0.00 0.00 0.00 0.00
-0.2: 0.23 0.09 0.00 0.00 0.00 0.01
0.0: 0.13 0.05 0.00 0.00 0.00 0.00
0.2: 0.01 0.00 0.00 0.00 0.00 0.00
3.2: 0.01 0.00 0.00 0.00 0.00 0.00
3.4: 0.20 0.04 0.01 0.00 0.00 0.06
3.6: 0.53 0.10 0.06 0.00 0.00 0.13
3.8: 0.91 0.19 0.32 0.00 0.00 0.10
4.0: 1.23 0.27 0.54 0.00 0.00 0.08
4.2: 0.43 0.10 0.12 0.00 0.00 0.07
4.4: 0.03 0.01 0.00 0.00 0.00 0.01
6.2: 0.02 0.00 0.00 0.00 0.00 0.00
6.4: 0.04 0.00 0.00 0.01 0.00 0.00
6.6: 0.04 0.00 0.00 0.01 0.00 0.00
6.8: 0.38 0.02 0.00 0.10 0.00 0.00
7.0: 0.53 0.03 0.00 0.14 0.00 0.00
7.2: 0.39 0.02 0.00 0.09 0.00 0.00
7.4: 0.61 0.04 0.00 0.14 0.00 0.00
7.6: 0.64 0.05 0.00 0.15 0.00 0.00
7.8: 0.59 0.05 0.00 0.14 0.00 0.00
8.0: 0.60 0.05 0.00 0.14 0.00 0.00
8.2: 0.62 0.05 0.00 0.12 0.00 0.00
8.4: 0.72 0.05 0.00 0.15 0.00 0.00
8.6: 0.77 0.05 0.00 0.14 0.01 0.00
8.8: 0.64 0.04 0.00 0.11 0.01 0.00

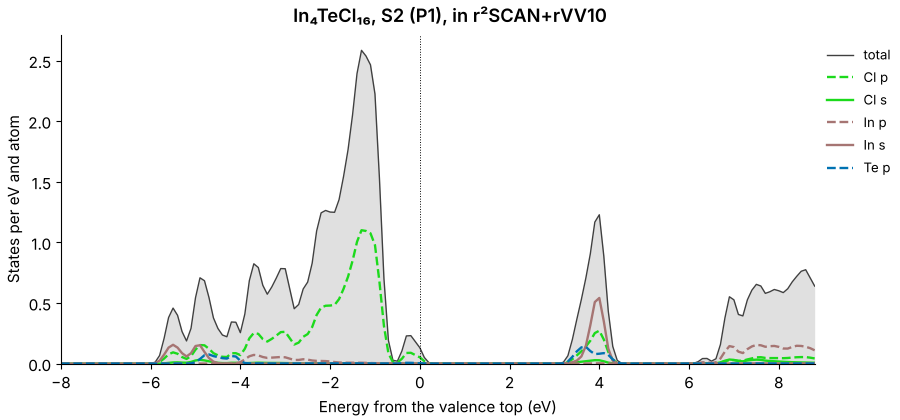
Density of states of S2, smeared by 0.1 eV. The gap on the k-mesh is 3.34 eV. The valence top has most weight on Cl p, and the conduction bottom on Te p. No bands along a path were calculated for this cell of 42 atoms.

S220, an ordered state, has 42 atoms in the cell that was calculated.
Relaxed:
P1; a 6.358, b 13.171, c 14.683, α 91.4, β 101.9, γ 95.7
In 0.585 0.775 0.020
In 0.031 0.985 0.692
In 0.918 0.108 0.466
In 0.315 0.627 0.376
In 0.398 0.514 0.608
In 0.576 0.924 0.809
In 0.945 0.457 0.731
In 0.774 0.688 0.258
Te 0.552 0.330 0.917
Te 0.431 0.147 0.267
Cl 0.824 0.501 0.877
Cl 0.836 0.652 0.096
Cl 0.408 0.584 0.220
Cl 0.035 0.412 0.572
Cl 0.739 0.767 0.876
Cl 0.707 0.132 0.187
Cl 0.326 0.301 0.205
Cl 0.258 0.184 0.445
Cl 0.767 0.610 0.656
Cl 0.683 0.730 0.414
Cl 0.868 0.310 0.026
Cl 0.112 0.309 0.801
Cl 0.626 0.990 0.381
Cl 0.936 0.033 0.846
Cl 0.665 0.881 0.653
Cl 0.242 0.686 0.978
Cl 0.740 0.259 0.394
Cl 0.402 0.084 0.749
Cl 0.204 0.830 0.756
Cl 0.176 0.038 0.152
Cl 0.306 0.566 0.761
Cl 0.144 0.785 0.312
Cl 0.945 0.531 0.317
Cl 0.574 0.356 0.669
Cl 0.100 0.949 0.534
Cl 0.428 0.452 0.000
Cl 0.457 0.469 0.445
Cl 0.529 0.956 0.974
Cl 0.371 0.193 0.979
Cl 0.857 0.142 0.623
Cl 0.625 0.846 0.184
Cl 0.248 0.672 0.534
In has 5 or 6 Cl at 2.32–2.61 Å; Te has 3 or 4 Cl at 2.29–2.70 Å.
By those neighbours, the In polyhedra share edges with one another and form chains; no two Te share an anion. All the bonds between cations and anions together form isolated groups and chains.
Volume 28.48 Å³/atom. Energy +22.4 meV/atom above DFT's lowest, where the learned potential had +16.2 above its own lowest of these.
On the final k-mesh, 4×2×2, the largest force is 0.024 eV/Å.
The gap is 3.43 eV, and the smallest direct one 3.44 eV.
The valence top lies at k = (0.000, 0.000, 0.500) in the calculated cell's axes, and is 82% Cl p, 11% Te s and 4% Te p. Its inverse masses along x, y and z are 0.12, 0.16 and 0.23 per electron mass.
The conduction bottom lies at k = (0.500, 0.500, 0.500) in the calculated cell's axes, and is 51% Te p, 33% Cl p, 5% Te d, 4% In s and 4% Cl s. Its inverse masses along x, y and z are 0.27, 0.06 and 0.02 per electron mass.
The relaxation and the bands in r²SCAN+rVV10 took 5317 s on 16 CPU cores (Intel(R) Xeon(R) Processor).
In our DFT code, on that code's own k-mesh, r²SCAN without rVV10 gives a gap of 3.50 eV and the hybrid with 33.1% exact exchange 5.67 eV. That share is 1/ε∞, with ε∞ = 3.02 from r²SCAN's linear response for S8, since this one's own ε∞ wasn't calculated. Adding the shift gives 5.60 eV.

S245, an ordered state, has 21 atoms in the cell that was calculated.
Relaxed:
P1; a 6.313, b 6.914, c 14.827, α 76.7, β 78.8, γ 63.8
In 0.360 0.190 0.911
In 0.874 0.050 0.048
In 0.898 0.761 0.296
In 0.564 0.261 0.384
Te 0.117 0.866 0.715
Cl 0.861 0.424 0.386
Cl 0.913 0.904 0.435
Cl 0.436 0.256 0.066
Cl 0.812 0.942 0.904
Cl 0.933 0.652 0.695
Cl 0.350 0.098 0.762
Cl 0.440 0.508 0.831
Cl 0.922 0.387 0.957
Cl 0.320 0.357 0.520
Cl 0.932 0.118 0.201
Cl 0.456 0.010 0.322
Cl 0.350 0.574 0.263
Cl 0.855 0.697 0.143
Cl 0.856 0.188 0.631
Cl 0.312 0.850 0.009
Cl 0.409 0.777 0.590
In has 5 or 6 Cl at 2.32–2.62 Å; Te has 3 Cl at 2.32–2.34 Å.
By those neighbours, the In polyhedra share corners and edges with one another and form sheets; no two Te share an anion. All the bonds between cations and anions together form isolated groups and sheets.
Volume 26.76 Å³/atom. Energy +22.2 meV/atom above DFT's lowest, where the learned potential had +19.2 above its own lowest of these.
On the final k-mesh, 4×4×2, the largest force is 0.033 eV/Å.
The gap is 3.16 eV, and the smallest direct one 3.20 eV.
The valence top lies at 0.5 of the way from Γ to V, and is 80% Cl p, 13% Te s and 5% Te p. Its inverse masses along x, y and z are 0.26, 0.14 and 0.04 per electron mass.
The conduction bottom lies at Γ, and is 62% In s, 23% Cl p, 10% Cl s and 3% In p. Its inverse masses along x, y and z are 1.27, 1.09 and 0.62 per electron mass.
The relaxation and the bands in r²SCAN+rVV10 took 1765 s on 16 CPU cores (AMD EPYC).
In our DFT code, on that code's own k-mesh, r²SCAN without rVV10 gives a gap of 3.20 eV and the hybrid with 33.1% exact exchange 5.43 eV. That share is 1/ε∞, with ε∞ = 3.02 from r²SCAN's linear response for S8, since this one's own ε∞ wasn't calculated. Adding the shift gives 5.38 eV.

S3, an ordered state, has 42 atoms in the cell that was calculated.
Its relaxation, from the learned potential's structure, with the volume in Å³/atom, the pressure in GPa, the largest force in eV/Å and the energy in meV/atom above the last step's:
29.413 +1.36 0.437 +3.69
30.005 +1.11 0.437 +2.91
30.239 +0.09 0.035 +0.03
30.144 +0.05 0.021 +0.01
29.927 +0.11 0.031 +0.12
30.022 +0.19 0.011 +0.02
30.112 +0.14 0.010 0.00
Relaxed:
P1; a 6.413, b 11.175, c 17.795, α 90.0, β 97.4, γ 90.0
In 0.153 0.945 0.510
In 0.653 0.113 0.510
In 0.605 0.610 0.845
In 0.105 0.778 0.845
In 0.656 0.446 0.509
In 0.156 0.613 0.509
In 0.612 0.277 0.843
In 0.112 0.110 0.843
Te 0.718 0.921 0.176
Te 0.215 0.138 0.176
Cl 0.300 0.102 0.429
Cl 0.800 0.956 0.429
Cl 0.727 0.446 0.763
Cl 0.988 0.946 0.925
Cl 0.304 0.457 0.426
Cl 0.805 0.600 0.426
Cl 0.967 0.270 0.923
Cl 0.464 0.120 0.925
Cl 0.595 0.779 0.256
Cl 0.371 0.934 0.090
Cl 0.848 0.782 0.097
Cl 0.072 0.937 0.261
Cl 0.753 0.766 0.763
Cl 0.229 0.941 0.763
Cl 0.534 0.280 0.590
Cl 0.006 0.102 0.591
Cl 0.273 0.779 0.428
Cl 0.774 0.279 0.428
Cl 0.509 0.603 0.590
Cl 0.034 0.778 0.590
Cl 0.252 0.619 0.764
Cl 0.456 0.765 0.927
Cl 0.957 0.623 0.928
Cl 0.493 0.441 0.927
Cl 0.504 0.957 0.592
Cl 0.008 0.457 0.591
Cl 0.759 0.121 0.761
Cl 0.261 0.265 0.760
Cl 0.084 0.274 0.258
Cl 0.564 0.125 0.261
Cl 0.337 0.285 0.099
Cl 0.863 0.123 0.091
In has 6 Cl at 2.52–2.54 Å; Te has 4 Cl at 2.33–2.57 Å.
By those neighbours, the In polyhedra share edges with one another and form sheets; no two Te share an anion. All the bonds between cations and anions together form isolated groups and sheets.

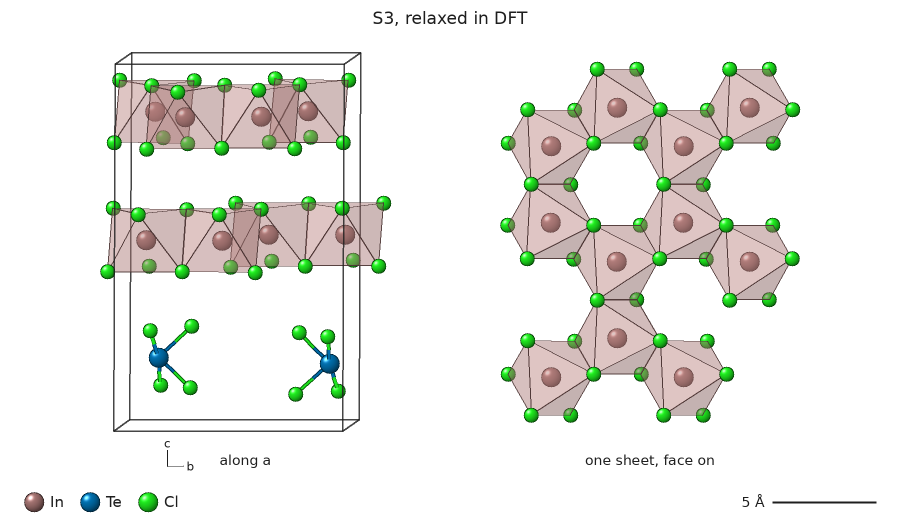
S3, relaxed in DFT, seen along a (left) and as one sheet, face on (right), with its conventional cell outlined. Polyhedra are drawn round In.

Volume 30.11 Å³/atom. Energy +0.3 meV/atom above DFT's lowest, where the learned potential had +0.2 above its own lowest of these.
On the final k-mesh, 4×2×2, the largest force is 0.026 eV/Å.
The gap is 3.34 eV, and the smallest direct one 3.35 eV.
The valence top lies at k = (0.000, 0.500, 0.500) in the calculated cell's axes, and is 74% Cl p, 21% Te s and 4% Te p. Its inverse masses along x, y and z are 0.19, 0.06 and 0.07 per electron mass.
The conduction bottom lies at k = (0.000, 0.000, 0.500) in the calculated cell's axes, and is 34% Te p, 28% Cl p, 27% In s and 10% Cl s. Its inverse masses along x, y and z are 1.01, 0.73 and 0.68 per electron mass.
The relaxation and the bands in r²SCAN+rVV10 took 3652 s on 16 CPU cores (AMD EPYC).
In our DFT code, on that code's own k-mesh, r²SCAN without rVV10 gives a gap of 3.41 eV and the hybrid with 33.1% exact exchange 5.36 eV. That share is 1/ε∞, with ε∞ = 3.02 from r²SCAN's linear response for S8, since this one's own ε∞ wasn't calculated. Adding the shift gives 5.29 eV.
The density of states per eV and atom, smeared by 0.1 eV, against the energy in eV from the valence top. An orbital's share counts only what lies in the atoms' spheres. Energies with no states are left out. Columns: total, Cl p, In s, In p, In d, Te p.
-5.8: 0.07 0.01 0.03 0.00 0.00 0.00
-5.6: 0.38 0.08 0.13 0.00 0.00 0.00
-5.4: 0.39 0.08 0.13 0.00 0.00 0.00
-5.2: 0.19 0.04 0.06 0.00 0.00 0.00
-5.0: 0.55 0.12 0.15 0.00 0.00 0.01
-4.8: 0.68 0.15 0.10 0.00 0.00 0.07
-4.6: 0.38 0.09 0.02 0.00 0.00 0.06
-4.4: 0.23 0.06 0.00 0.00 0.00 0.04
-4.2: 0.35 0.09 0.00 0.00 0.00 0.06
-4.0: 0.27 0.07 0.00 0.01 0.00 0.02
-3.8: 0.68 0.21 0.00 0.06 0.00 0.00
-3.6: 0.77 0.24 0.00 0.07 0.00 0.00
-3.4: 0.58 0.18 0.00 0.05 0.00 0.00
-3.2: 0.72 0.23 0.00 0.05 0.01 0.00
-3.0: 0.78 0.26 0.00 0.05 0.01 0.00
-2.8: 0.47 0.16 0.00 0.03 0.01 0.00
-2.6: 0.60 0.21 0.00 0.03 0.01 0.00
-2.4: 0.83 0.30 0.00 0.03 0.01 0.00
-2.2: 1.25 0.46 0.00 0.02 0.01 0.00
-2.0: 1.25 0.48 0.00 0.02 0.01 0.00
-1.8: 1.32 0.52 0.00 0.01 0.02 0.00
-1.6: 1.79 0.73 0.00 0.01 0.03 0.00
-1.4: 2.49 1.04 0.00 0.01 0.05 0.00
-1.2: 2.46 1.06 0.00 0.01 0.04 0.00
-1.0: 2.25 0.99 0.00 0.00 0.03 0.00
-0.8: 0.64 0.28 0.00 0.00 0.00 0.00
-0.6: 0.03 0.01 0.00 0.00 0.00 0.00
-0.4: 0.10 0.04 0.00 0.00 0.00 0.00
-0.2: 0.23 0.09 0.00 0.00 0.00 0.01
0.0: 0.13 0.05 0.00 0.00 0.00 0.00
0.2: 0.01 0.00 0.00 0.00 0.00 0.00
3.2: 0.01 0.00 0.00 0.00 0.00 0.00
3.4: 0.21 0.04 0.01 0.00 0.00 0.06
3.6: 0.56 0.11 0.07 0.00 0.00 0.14
3.8: 0.86 0.18 0.31 0.00 0.00 0.10
4.0: 1.19 0.26 0.52 0.00 0.00 0.08
4.2: 0.46 0.10 0.14 0.00 0.00 0.07
4.4: 0.03 0.01 0.00 0.00 0.00 0.01
6.2: 0.01 0.00 0.00 0.00 0.00 0.00
6.4: 0.04 0.00 0.00 0.01 0.00 0.00
6.6: 0.06 0.00 0.00 0.01 0.00 0.00
6.8: 0.44 0.02 0.00 0.11 0.00 0.00
7.0: 0.42 0.02 0.00 0.11 0.00 0.00
7.2: 0.44 0.03 0.00 0.10 0.00 0.00
7.4: 0.56 0.04 0.00 0.13 0.00 0.00
7.6: 0.68 0.05 0.00 0.16 0.00 0.00
7.8: 0.61 0.05 0.00 0.15 0.00 0.00
8.0: 0.59 0.05 0.00 0.13 0.00 0.00
8.2: 0.70 0.05 0.00 0.14 0.00 0.00
8.4: 0.70 0.05 0.00 0.14 0.00 0.00
8.6: 0.75 0.05 0.00 0.14 0.01 0.00
8.8: 0.65 0.04 0.00 0.12 0.01 0.00

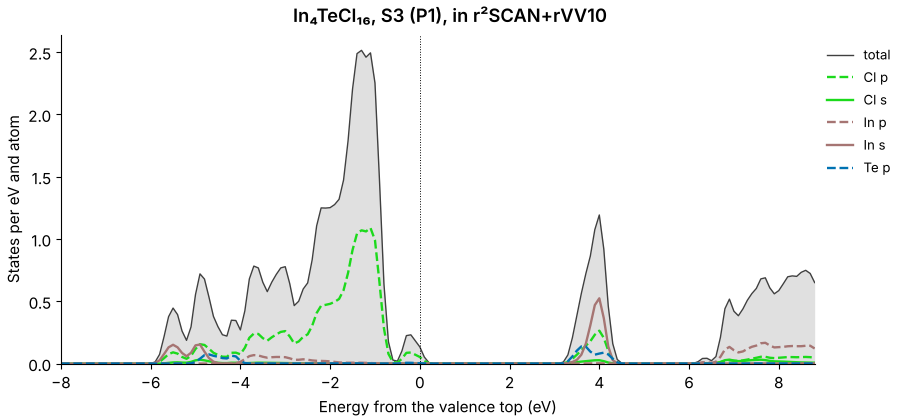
Density of states of S3, smeared by 0.1 eV. The gap on the k-mesh is 3.34 eV. The valence top has most weight on Cl p, and the conduction bottom on Te p. No bands along a path were calculated for this cell of 42 atoms.

S4, an ordered state, has 42 atoms in the cell that was calculated.
Its relaxation, from the learned potential's structure, with the volume in Å³/atom, the pressure in GPa, the largest force in eV/Å and the energy in meV/atom above the last step's:
29.415 +1.40 0.447 +3.81
30.007 +1.09 0.444 +2.99
30.145 +0.33 0.114 +0.18
30.127 +0.10 0.035 0.00
Relaxed:
P1; a 6.414, b 11.159, c 17.819, α 90.0, β 82.8, γ 90.0
In 0.910 0.554 0.510
In 0.410 0.387 0.510
In 0.290 0.388 0.843
In 0.790 0.221 0.843
In 0.406 0.054 0.509
In 0.906 0.887 0.509
In 0.295 0.721 0.844
In 0.794 0.888 0.844
Te 0.346 0.579 0.176
Te 0.846 0.363 0.177
Cl 0.763 0.397 0.429
Cl 0.263 0.544 0.429
Cl 0.173 0.556 0.762
Cl 0.909 0.056 0.926
Cl 0.757 0.042 0.426
Cl 0.257 0.899 0.427
Cl 0.944 0.733 0.926
Cl 0.444 0.876 0.926
Cl 0.476 0.718 0.257
Cl 0.718 0.217 0.100
Cl 0.195 0.374 0.092
Cl 0.996 0.564 0.261
Cl 0.142 0.231 0.761
Cl 0.673 0.053 0.762
Cl 0.529 0.219 0.590
Cl 0.058 0.398 0.591
Cl 0.789 0.720 0.428
Cl 0.289 0.221 0.428
Cl 0.554 0.897 0.590
Cl 0.029 0.721 0.590
Cl 0.641 0.377 0.761
Cl 0.438 0.232 0.924
Cl 0.936 0.380 0.923
Cl 0.411 0.553 0.924
Cl 0.559 0.544 0.591
Cl 0.054 0.044 0.590
Cl 0.147 0.879 0.763
Cl 0.647 0.731 0.763
Cl 0.972 0.224 0.258
Cl 0.495 0.378 0.262
Cl 0.692 0.565 0.090
Cl 0.215 0.724 0.099
In has 6 Cl at 2.53–2.54 Å; Te has 4 Cl at 2.33–2.55 Å.
By those neighbours, the In polyhedra share edges with one another and form sheets; no two Te share an anion. All the bonds between cations and anions together form isolated groups and sheets.

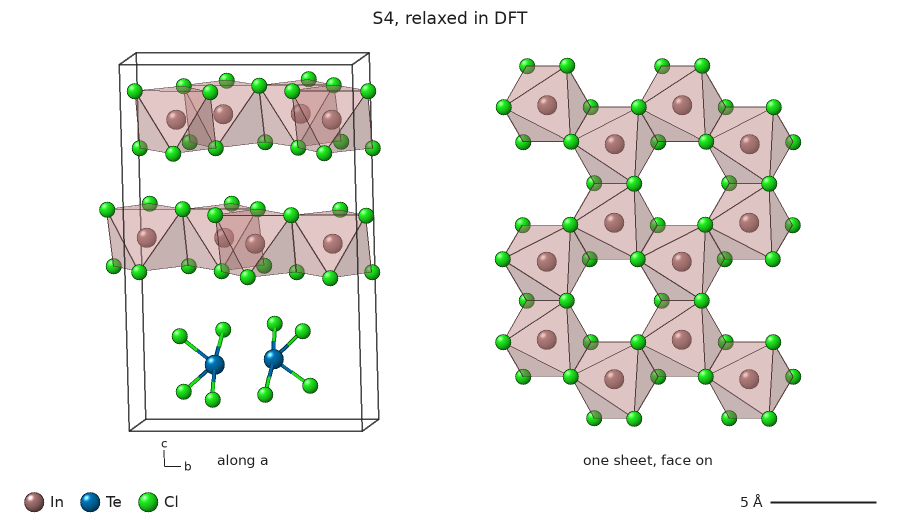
S4, relaxed in DFT, seen along a (left) and as one sheet, face on (right), with its conventional cell outlined. Polyhedra are drawn round In.

Volume 30.13 Å³/atom. Energy +0.3 meV/atom above DFT's lowest, where the learned potential had +0.2 above its own lowest of these.
On the final k-mesh, 4×2×2, the largest force is 0.037 eV/Å.
The gap is 3.34 eV, and the smallest direct one 3.34 eV.
The valence top lies at k = (0.000, 0.500, 0.500) in the calculated cell's axes, and is 74% Cl p, 21% Te s and 4% Te p. Its inverse masses along x, y and z are 0.22, 0.06 and 0.05 per electron mass.
The conduction bottom lies at k = (0.000, 0.000, 0.500) in the calculated cell's axes, and is 36% Te p, 28% Cl p, 25% In s and 10% Cl s. Its inverse masses along x, y and z are 0.97, 0.69 and 0.68 per electron mass.
The relaxation and the bands in r²SCAN+rVV10 took 7291 s on 16 CPU cores (Intel(R) Xeon(R) Processor @ 2.80GHz).
In our DFT code, on that code's own k-mesh, r²SCAN without rVV10 gives a gap of 3.40 eV and the hybrid with 33.1% exact exchange 5.35 eV. That share is 1/ε∞, with ε∞ = 3.02 from r²SCAN's linear response for S8, since this one's own ε∞ wasn't calculated. Adding the shift gives 5.29 eV.
The density of states per eV and atom, smeared by 0.1 eV, against the energy in eV from the valence top. An orbital's share counts only what lies in the atoms' spheres. Energies with no states are left out. Columns: total, Cl p, In s, In p, In d, Te p.
-5.8: 0.06 0.01 0.02 0.00 0.00 0.00
-5.6: 0.38 0.08 0.13 0.00 0.00 0.00
-5.4: 0.40 0.08 0.13 0.00 0.00 0.00
-5.2: 0.19 0.04 0.06 0.00 0.00 0.00
-5.0: 0.55 0.12 0.15 0.00 0.00 0.01
-4.8: 0.69 0.15 0.09 0.00 0.00 0.07
-4.6: 0.38 0.09 0.02 0.00 0.00 0.06
-4.4: 0.23 0.06 0.00 0.00 0.00 0.04
-4.2: 0.35 0.09 0.00 0.00 0.00 0.06
-4.0: 0.25 0.07 0.00 0.01 0.00 0.02
-3.8: 0.63 0.19 0.00 0.06 0.00 0.00
-3.6: 0.82 0.25 0.00 0.07 0.00 0.00
-3.4: 0.60 0.19 0.00 0.05 0.00 0.00
-3.2: 0.68 0.22 0.00 0.05 0.01 0.00
-3.0: 0.78 0.26 0.00 0.05 0.01 0.00
-2.8: 0.47 0.16 0.00 0.03 0.01 0.00
-2.6: 0.62 0.22 0.00 0.04 0.01 0.00
-2.4: 0.84 0.31 0.00 0.03 0.01 0.00
-2.2: 1.25 0.47 0.00 0.02 0.01 0.00
-2.0: 1.23 0.47 0.00 0.02 0.01 0.00
-1.8: 1.37 0.54 0.00 0.01 0.02 0.00
-1.6: 1.71 0.69 0.00 0.01 0.03 0.00
-1.4: 2.38 1.00 0.00 0.01 0.05 0.00
-1.2: 2.63 1.13 0.00 0.01 0.05 0.00
-1.0: 2.23 0.98 0.00 0.00 0.03 0.00
-0.8: 0.63 0.28 0.00 0.00 0.00 0.00
-0.6: 0.03 0.01 0.00 0.00 0.00 0.00
-0.4: 0.11 0.04 0.00 0.00 0.00 0.00
-0.2: 0.23 0.09 0.00 0.00 0.00 0.01
0.0: 0.13 0.05 0.00 0.00 0.00 0.00
0.2: 0.01 0.00 0.00 0.00 0.00 0.00
3.2: 0.01 0.00 0.00 0.00 0.00 0.00
3.4: 0.21 0.04 0.01 0.00 0.00 0.06
3.6: 0.49 0.09 0.05 0.00 0.00 0.13
3.8: 0.93 0.19 0.32 0.00 0.00 0.11
4.0: 1.21 0.27 0.54 0.00 0.00 0.08
4.2: 0.45 0.10 0.13 0.00 0.00 0.07
4.4: 0.03 0.01 0.00 0.00 0.00 0.01
6.2: 0.01 0.00 0.00 0.00 0.00 0.00
6.4: 0.04 0.00 0.00 0.01 0.00 0.00
6.6: 0.04 0.00 0.00 0.01 0.00 0.00
6.8: 0.36 0.02 0.00 0.09 0.00 0.00
7.0: 0.60 0.03 0.00 0.15 0.00 0.00
7.2: 0.39 0.02 0.00 0.08 0.00 0.00
7.4: 0.63 0.05 0.00 0.15 0.00 0.00
7.6: 0.61 0.05 0.00 0.15 0.00 0.00
7.8: 0.56 0.04 0.00 0.13 0.00 0.00
8.0: 0.55 0.04 0.00 0.12 0.00 0.00
8.2: 0.69 0.05 0.00 0.14 0.00 0.00
8.4: 0.69 0.05 0.00 0.14 0.00 0.00
8.6: 0.79 0.05 0.00 0.14 0.01 0.00
8.8: 0.63 0.04 0.00 0.11 0.01 0.00

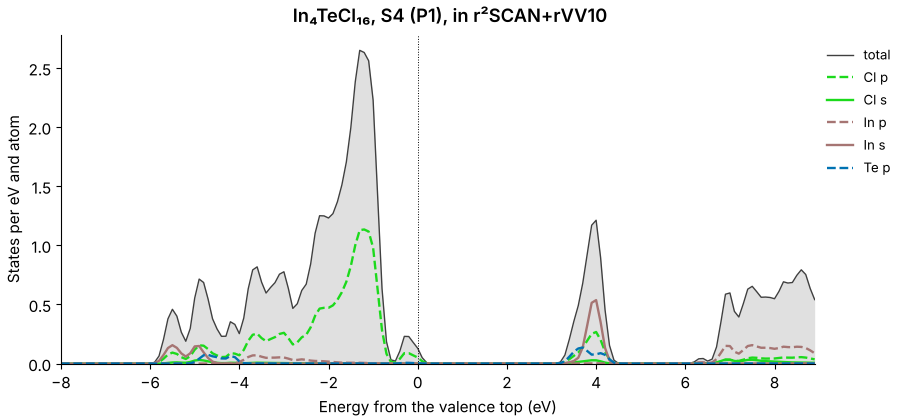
Density of states of S4, smeared by 0.1 eV. The gap on the k-mesh is 3.34 eV. The valence top has most weight on Cl p, and the conduction bottom on Te p. No bands along a path were calculated for this cell of 42 atoms.

S5, an ordered state, has 42 atoms in the cell that was calculated.
Its relaxation, from the learned potential's structure, with the volume in Å³/atom, the pressure in GPa, the largest force in eV/Å and the energy in meV/atom above the last step's:
29.485 +1.34 0.444 +3.74
30.079 +1.08 0.446 +2.92
30.324 +0.10 0.041 +0.02
30.300 +0.11 0.008 0.00
Relaxed:
P1; a 6.421, b 11.171, c 17.742, α 90.0, β 89.5, γ 90.0
In 0.341 0.594 0.489
In 0.841 0.426 0.489
In 0.174 0.095 0.157
In 0.674 0.927 0.156
In 0.844 0.094 0.490
In 0.344 0.926 0.490
In 0.177 0.427 0.157
In 0.677 0.594 0.157
Te 0.509 0.451 0.823
Te 0.009 0.237 0.823
Cl 0.016 0.583 0.570
Cl 0.667 0.584 0.409
Cl 0.031 0.262 0.076
Cl 0.532 0.760 0.075
Cl 0.020 0.939 0.572
Cl 0.520 0.082 0.572
Cl 0.503 0.436 0.077
Cl 0.001 0.584 0.076
Cl 0.354 0.593 0.745
Cl 0.169 0.096 0.901
Cl 0.693 0.253 0.911
Cl 0.829 0.438 0.738
Cl 0.319 0.260 0.239
Cl 0.819 0.762 0.238
Cl 0.170 0.084 0.410
Cl 0.670 0.936 0.410
Cl 0.485 0.759 0.572
Cl 0.514 0.435 0.569
Cl 0.166 0.438 0.408
Cl 0.699 0.259 0.408
Cl 0.848 0.084 0.237
Cl 0.348 0.937 0.237
Cl 0.998 0.939 0.075
Cl 0.498 0.083 0.074
Cl 0.987 0.261 0.570
Cl 0.199 0.761 0.408
Cl 0.351 0.585 0.238
Cl 0.852 0.438 0.238
Cl 0.849 0.095 0.746
Cl 0.326 0.253 0.736
Cl 0.189 0.438 0.908
Cl 0.664 0.593 0.901
In has 6 Cl at 2.53–2.54 Å; Te has 4 Cl at 2.34–2.55 Å.
By those neighbours, the In polyhedra share edges with one another and form sheets; no two Te share an anion. All the bonds between cations and anions together form isolated groups and sheets.

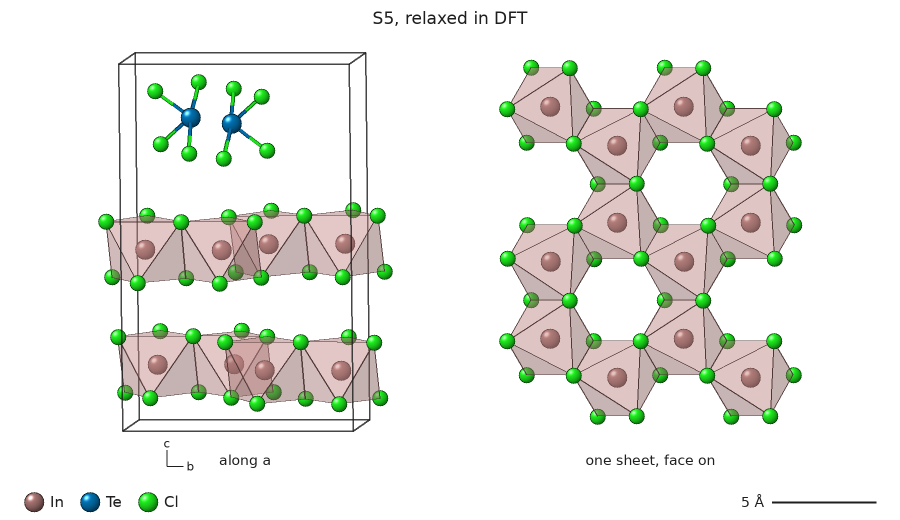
S5, relaxed in DFT, seen along a (left) and as one sheet, face on (right), with its conventional cell outlined. Polyhedra are drawn round In.

Volume 30.30 Å³/atom. Energy +0.2 meV/atom above DFT's lowest, where the learned potential had +0.2 above its own lowest of these.
On the final k-mesh, 4×2×2, the largest force is 0.018 eV/Å.
The gap is 3.35 eV, and the smallest direct one 3.35 eV.
The valence top lies at k = (0.000, 0.500, 0.500) in the calculated cell's axes, and is 74% Cl p, 21% Te s and 4% Te p. Its inverse masses along x, y and z are 0.19, 0.05 and 0.06 per electron mass.
The conduction bottom lies at k = (0.000, 0.000, 0.500) in the calculated cell's axes, and is 33% Te p, 28% In s, 27% Cl p and 10% Cl s. Its inverse masses along x, y and z are 1.00, 0.74 and 0.77 per electron mass.
The relaxation and the bands in r²SCAN+rVV10 took 6291 s on 16 CPU cores (AMD EPYC).
In our DFT code, on that code's own k-mesh, r²SCAN without rVV10 gives a gap of 3.42 eV and the hybrid with 33.1% exact exchange 5.37 eV. That share is 1/ε∞, with ε∞ = 3.02 from r²SCAN's linear response for S8, since this one's own ε∞ wasn't calculated. Adding the shift gives 5.30 eV.
The density of states per eV and atom, smeared by 0.1 eV, against the energy in eV from the valence top. An orbital's share counts only what lies in the atoms' spheres. Energies with no states are left out. Columns: total, Cl p, In s, In p, In d, Te p.
-5.8: 0.06 0.01 0.02 0.00 0.00 0.00
-5.6: 0.36 0.07 0.12 0.00 0.00 0.00
-5.4: 0.40 0.08 0.13 0.00 0.00 0.00
-5.2: 0.19 0.04 0.06 0.00 0.00 0.00
-5.0: 0.50 0.11 0.13 0.00 0.00 0.01
-4.8: 0.73 0.16 0.11 0.00 0.00 0.07
-4.6: 0.38 0.09 0.02 0.00 0.00 0.06
-4.4: 0.24 0.06 0.00 0.00 0.00 0.04
-4.2: 0.34 0.08 0.00 0.00 0.00 0.06
-4.0: 0.25 0.07 0.00 0.01 0.00 0.02
-3.8: 0.64 0.19 0.00 0.06 0.00 0.00
-3.6: 0.77 0.24 0.00 0.07 0.00 0.00
-3.4: 0.59 0.19 0.00 0.05 0.00 0.00
-3.2: 0.72 0.24 0.00 0.05 0.01 0.00
-3.0: 0.77 0.26 0.00 0.05 0.01 0.00
-2.8: 0.49 0.17 0.00 0.03 0.01 0.00
-2.6: 0.61 0.22 0.00 0.04 0.01 0.00
-2.4: 0.74 0.27 0.00 0.02 0.01 0.00
-2.2: 1.23 0.46 0.00 0.02 0.01 0.00
-2.0: 1.29 0.49 0.00 0.02 0.01 0.00
-1.8: 1.33 0.52 0.00 0.01 0.02 0.00
-1.6: 1.73 0.70 0.00 0.01 0.03 0.00
-1.4: 2.48 1.04 0.00 0.01 0.05 0.00
-1.2: 2.43 1.05 0.00 0.01 0.04 0.00
-1.0: 2.30 1.01 0.00 0.00 0.03 0.00
-0.8: 0.77 0.34 0.00 0.00 0.01 0.00
-0.6: 0.03 0.01 0.00 0.00 0.00 0.00
-0.4: 0.10 0.04 0.00 0.00 0.00 0.00
-0.2: 0.23 0.09 0.00 0.00 0.00 0.01
0.0: 0.13 0.05 0.00 0.00 0.00 0.00
0.2: 0.01 0.00 0.00 0.00 0.00 0.00
3.2: 0.01 0.00 0.00 0.00 0.00 0.00
3.4: 0.19 0.03 0.01 0.00 0.00 0.05
3.6: 0.51 0.10 0.06 0.00 0.00 0.13
3.8: 0.91 0.19 0.29 0.00 0.00 0.12
4.0: 1.17 0.26 0.52 0.00 0.00 0.08
4.2: 0.52 0.12 0.17 0.00 0.00 0.07
4.4: 0.03 0.01 0.00 0.00 0.00 0.01
6.2: 0.01 0.00 0.00 0.00 0.00 0.00
6.4: 0.05 0.00 0.00 0.01 0.00 0.00
6.6: 0.04 0.00 0.00 0.01 0.00 0.00
6.8: 0.41 0.02 0.00 0.11 0.00 0.00
7.0: 0.41 0.02 0.00 0.10 0.00 0.00
7.2: 0.45 0.03 0.00 0.10 0.00 0.00
7.4: 0.59 0.04 0.00 0.14 0.00 0.00
7.6: 0.58 0.05 0.00 0.14 0.00 0.00
7.8: 0.71 0.05 0.00 0.17 0.00 0.00
8.0: 0.57 0.05 0.00 0.13 0.00 0.00
8.2: 0.67 0.05 0.00 0.13 0.00 0.00
8.4: 0.70 0.05 0.00 0.14 0.00 0.00
8.6: 0.75 0.05 0.00 0.14 0.01 0.00
8.8: 0.64 0.04 0.00 0.12 0.01 0.00

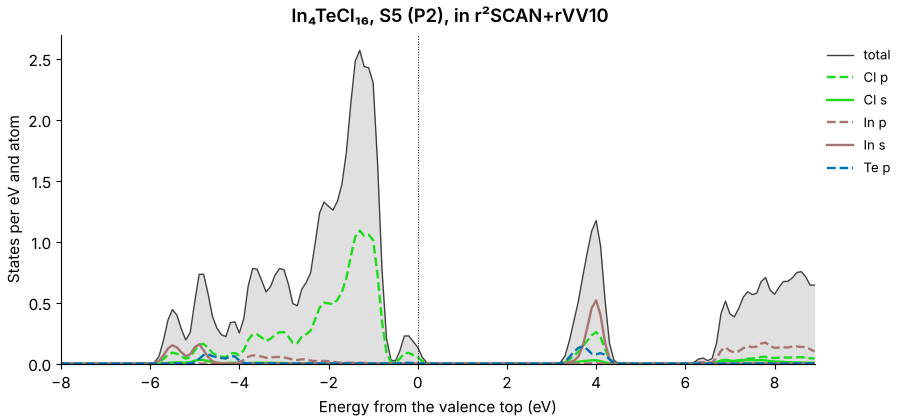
Density of states of S5, smeared by 0.1 eV. The gap on the k-mesh is 3.35 eV. The valence top has most weight on Cl p, and the conduction bottom on Te p. No bands along a path were calculated for this cell of 42 atoms.

S6, an ordered state, has 42 atoms in the cell that was calculated.
Its relaxation, from the learned potential's structure, with the volume in Å³/atom, the pressure in GPa, the largest force in eV/Å and the energy in meV/atom above the last step's:
29.412 +1.39 0.439 +3.72
30.004 +1.13 0.434 +2.92
30.180 +0.30 0.101 +0.14
30.093 +0.09 0.026 0.00
Relaxed:
P1; a 6.415, b 11.151, c 17.804, α 84.0, β 86.2, γ 90.0
In 0.986 0.547 0.492
In 0.485 0.379 0.492
In 0.047 0.269 0.158
In 0.548 0.102 0.158
In 0.479 0.046 0.491
In 0.979 0.880 0.491
In 0.043 0.602 0.157
In 0.542 0.769 0.157
Te 0.934 0.182 0.824
Te 0.435 0.965 0.825
Cl 0.148 0.378 0.574
Cl 0.648 0.521 0.575
Cl 0.880 0.771 0.075
Cl 0.385 0.272 0.076
Cl 0.140 0.024 0.572
Cl 0.639 0.874 0.570
Cl 0.412 0.950 0.077
Cl 0.887 0.123 0.077
Cl 0.789 0.332 0.742
Cl 0.595 0.155 0.908
Cl 0.072 0.317 0.900
Cl 0.264 0.180 0.737
Cl 0.709 0.246 0.239
Cl 0.703 0.597 0.238
Cl 0.348 0.228 0.410
Cl 0.824 0.402 0.411
Cl 0.112 0.701 0.574
Cl 0.616 0.197 0.572
Cl 0.317 0.903 0.409
Cl 0.850 0.725 0.410
Cl 0.678 0.920 0.239
Cl 0.204 0.745 0.238
Cl 0.914 0.448 0.075
Cl 0.380 0.627 0.075
Cl 0.325 0.551 0.411
Cl 0.817 0.050 0.409
Cl 0.178 0.423 0.239
Cl 0.209 0.099 0.240
Cl 0.297 0.834 0.746
Cl 0.773 0.997 0.739
Cl 0.586 0.813 0.903
Cl 0.106 0.963 0.911
In has 6 Cl at 2.52–2.54 Å; Te has 4 Cl at 2.33–2.57 Å.
By those neighbours, the In polyhedra share edges with one another and form sheets; no two Te share an anion. All the bonds between cations and anions together form isolated groups and sheets.

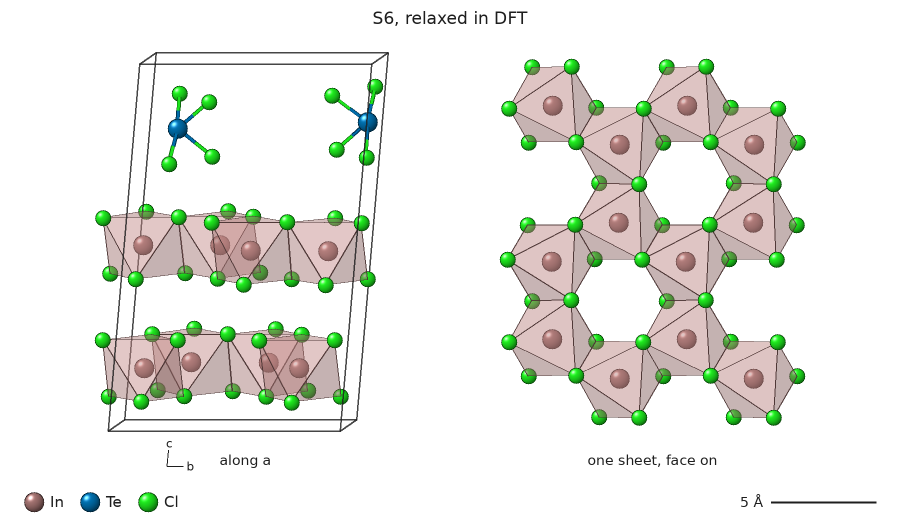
S6, relaxed in DFT, seen along a (left) and as one sheet, face on (right), with its conventional cell outlined. Polyhedra are drawn round In.

Volume 30.09 Å³/atom. Energy +0.3 meV/atom above DFT's lowest, where the learned potential had +0.2 above its own lowest of these.
On the final k-mesh, 4×2×2, the largest force is 0.027 eV/Å.
The gap is 3.34 eV, and the smallest direct one 3.35 eV.
The valence top lies at k = (0.000, 0.500, 0.500) in the calculated cell's axes, and is 74% Cl p, 21% Te s and 4% Te p. Its inverse masses along x, y and z are 0.17, 0.06 and 0.04 per electron mass.
The conduction bottom lies at k = (0.000, 0.000, 0.500) in the calculated cell's axes, and is 36% Te p, 28% Cl p, 25% In s and 10% Cl s. Its inverse masses along x, y and z are 0.97, 0.68 and 0.66 per electron mass.
The relaxation and the bands in r²SCAN+rVV10 took 3357 s on 16 CPU cores (AMD EPYC).
In our DFT code, on that code's own k-mesh, r²SCAN without rVV10 gives a gap of 3.41 eV and the hybrid with 33.1% exact exchange 5.36 eV. That share is 1/ε∞, with ε∞ = 3.02 from r²SCAN's linear response for S8, since this one's own ε∞ wasn't calculated. Adding the shift gives 5.30 eV.
The density of states per eV and atom, smeared by 0.1 eV, against the energy in eV from the valence top. An orbital's share counts only what lies in the atoms' spheres. Energies with no states are left out. Columns: total, Cl p, In s, In p, In d, Te p.
-5.8: 0.06 0.01 0.02 0.00 0.00 0.00
-5.6: 0.37 0.07 0.13 0.00 0.00 0.00
-5.4: 0.41 0.08 0.14 0.00 0.00 0.00
-5.2: 0.19 0.04 0.06 0.00 0.00 0.00
-5.0: 0.54 0.11 0.14 0.00 0.00 0.01
-4.8: 0.69 0.15 0.10 0.00 0.00 0.07
-4.6: 0.39 0.09 0.02 0.00 0.00 0.06
-4.4: 0.23 0.06 0.00 0.00 0.00 0.04
-4.2: 0.34 0.09 0.00 0.00 0.00 0.06
-4.0: 0.26 0.07 0.00 0.01 0.00 0.02
-3.8: 0.62 0.19 0.00 0.05 0.00 0.00
-3.6: 0.82 0.25 0.00 0.07 0.00 0.00
-3.4: 0.60 0.19 0.00 0.05 0.00 0.00
-3.2: 0.68 0.22 0.00 0.05 0.01 0.00
-3.0: 0.78 0.26 0.00 0.05 0.01 0.00
-2.8: 0.47 0.16 0.00 0.03 0.01 0.00
-2.6: 0.62 0.22 0.00 0.04 0.01 0.00
-2.4: 0.84 0.30 0.00 0.03 0.01 0.00
-2.2: 1.25 0.46 0.00 0.02 0.01 0.00
-2.0: 1.23 0.47 0.00 0.02 0.01 0.00
-1.8: 1.37 0.54 0.00 0.01 0.02 0.00
-1.6: 1.65 0.67 0.00 0.01 0.03 0.00
-1.4: 2.31 0.97 0.00 0.01 0.05 0.00
-1.2: 2.65 1.14 0.00 0.01 0.05 0.00
-1.0: 2.36 1.04 0.00 0.00 0.03 0.00
-0.8: 0.64 0.28 0.00 0.00 0.00 0.00
-0.6: 0.02 0.01 0.00 0.00 0.00 0.00
-0.4: 0.10 0.04 0.00 0.00 0.00 0.00
-0.2: 0.23 0.09 0.00 0.00 0.00 0.01
0.0: 0.14 0.05 0.00 0.00 0.00 0.00
0.2: 0.01 0.00 0.00 0.00 0.00 0.00
3.2: 0.01 0.00 0.00 0.00 0.00 0.00
3.4: 0.19 0.03 0.01 0.00 0.00 0.05
3.6: 0.51 0.10 0.05 0.00 0.00 0.13
3.8: 0.87 0.18 0.30 0.00 0.00 0.10
4.0: 1.23 0.27 0.55 0.00 0.00 0.08
4.2: 0.49 0.11 0.14 0.00 0.00 0.08
4.4: 0.03 0.01 0.00 0.00 0.00 0.01
6.2: 0.01 0.00 0.00 0.00 0.00 0.00
6.4: 0.04 0.00 0.00 0.01 0.00 0.00
6.6: 0.04 0.00 0.00 0.01 0.00 0.00
6.8: 0.35 0.02 0.00 0.09 0.00 0.00
7.0: 0.60 0.03 0.00 0.15 0.00 0.00
7.2: 0.40 0.02 0.00 0.08 0.00 0.00
7.4: 0.62 0.04 0.00 0.15 0.00 0.00
7.6: 0.61 0.05 0.00 0.14 0.00 0.00
7.8: 0.54 0.04 0.00 0.13 0.00 0.00
8.0: 0.56 0.04 0.00 0.13 0.00 0.00
8.2: 0.70 0.05 0.00 0.14 0.00 0.00
8.4: 0.69 0.05 0.00 0.14 0.00 0.00
8.6: 0.82 0.06 0.00 0.15 0.01 0.00
8.8: 0.63 0.04 0.00 0.12 0.01 0.00

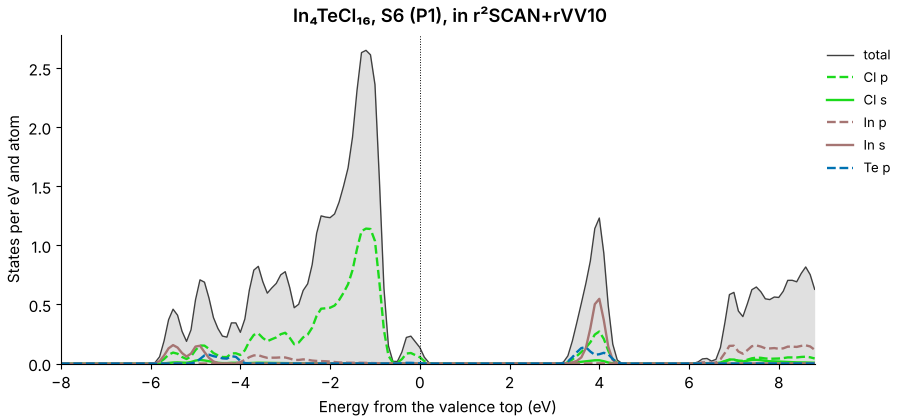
Density of states of S6, smeared by 0.1 eV. The gap on the k-mesh is 3.34 eV. The valence top has most weight on Cl p, and the conduction bottom on Te p. No bands along a path were calculated for this cell of 42 atoms.

S7, an ordered state, has 42 atoms in the cell that was calculated.
Its relaxation, from the learned potential's structure, with the volume in Å³/atom, the pressure in GPa, the largest force in eV/Å and the energy in meV/atom above the last step's:
29.384 +1.37 0.439 +3.70
29.976 +1.11 0.438 +2.92
30.206 +0.13 0.042 +0.03
30.074 +0.09 0.021 0.00
Relaxed:
P1; a 6.412, b 11.161, c 17.790, α 83.9, β 86.1, γ 90.0
In 0.986 0.547 0.493
In 0.487 0.379 0.493
In 0.044 0.270 0.156
In 0.544 0.103 0.157
In 0.480 0.047 0.491
In 0.980 0.880 0.491
In 0.049 0.602 0.158
In 0.549 0.769 0.158
Te 0.934 0.852 0.824
Te 0.432 0.635 0.824
Cl 0.149 0.378 0.576
Cl 0.649 0.521 0.575
Cl 0.914 0.451 0.076
Cl 0.413 0.949 0.077
Cl 0.139 0.026 0.571
Cl 0.641 0.876 0.573
Cl 0.389 0.626 0.077
Cl 0.889 0.773 0.077
Cl 0.800 0.014 0.748
Cl 0.599 0.824 0.909
Cl 0.078 0.973 0.907
Cl 0.273 0.851 0.739
Cl 0.705 0.247 0.238
Cl 0.710 0.599 0.240
Cl 0.352 0.229 0.411
Cl 0.826 0.402 0.412
Cl 0.117 0.702 0.573
Cl 0.612 0.197 0.575
Cl 0.319 0.904 0.409
Cl 0.850 0.726 0.411
Cl 0.680 0.924 0.239
Cl 0.211 0.745 0.240
Cl 0.882 0.128 0.074
Cl 0.382 0.271 0.074
Cl 0.326 0.550 0.412
Cl 0.818 0.050 0.409
Cl 0.180 0.421 0.239
Cl 0.205 0.099 0.238
Cl 0.288 0.509 0.745
Cl 0.764 0.662 0.739
Cl 0.568 0.478 0.904
Cl 0.091 0.637 0.909
In has 6 Cl at 2.52–2.54 Å; Te has 4 Cl at 2.33–2.57 Å.
By those neighbours, the In polyhedra share edges with one another and form sheets; no two Te share an anion. All the bonds between cations and anions together form isolated groups and sheets.

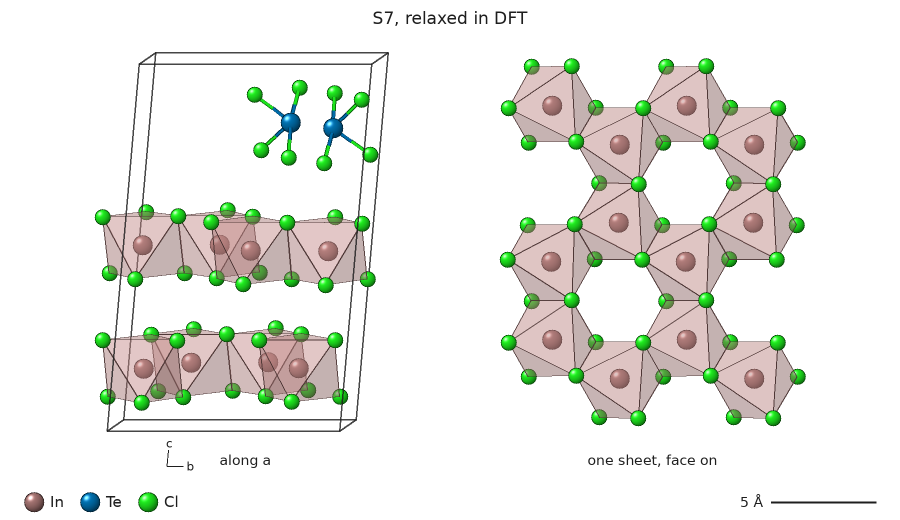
S7, relaxed in DFT, seen along a (left) and as one sheet, face on (right), with its conventional cell outlined. Polyhedra are drawn round In.

Volume 30.07 Å³/atom. Energy +0.4 meV/atom above DFT's lowest, where the learned potential had +0.3 above its own lowest of these.
On the final k-mesh, 4×2×2, the largest force is 0.024 eV/Å.
The gap is 3.34 eV, and the smallest direct one 3.35 eV.
The valence top lies at k = (0.000, 0.500, 0.500) in the calculated cell's axes, and is 74% Cl p, 21% Te s and 4% Te p. Its inverse masses along x, y and z are 0.19, 0.07 and 0.06 per electron mass.
The conduction bottom lies at k = (0.000, 0.000, 0.500) in the calculated cell's axes, and is 36% Te p, 28% Cl p, 24% In s and 10% Cl s. Its inverse masses along x, y and z are 0.97, 0.67 and 0.61 per electron mass.
The relaxation and the bands in r²SCAN+rVV10 took 7737 s on 16 CPU cores (Intel(R) Xeon(R) Processor @ 2.80GHz).
In our DFT code, on that code's own k-mesh, r²SCAN without rVV10 gives a gap of 3.40 eV and the hybrid with 33.1% exact exchange 5.35 eV. That share is 1/ε∞, with ε∞ = 3.02 from r²SCAN's linear response for S8, since this one's own ε∞ wasn't calculated. Adding the shift gives 5.29 eV.
The density of states per eV and atom, smeared by 0.1 eV, against the energy in eV from the valence top. An orbital's share counts only what lies in the atoms' spheres. Energies with no states are left out. Columns: total, Cl p, In s, In p, In d, Te p.
-5.8: 0.06 0.01 0.02 0.00 0.00 0.00
-5.6: 0.38 0.08 0.13 0.00 0.00 0.00
-5.4: 0.40 0.08 0.13 0.00 0.00 0.00
-5.2: 0.19 0.04 0.06 0.00 0.00 0.00
-5.0: 0.55 0.12 0.15 0.00 0.00 0.01
-4.8: 0.67 0.15 0.09 0.00 0.00 0.07
-4.6: 0.39 0.09 0.02 0.00 0.00 0.06
-4.4: 0.23 0.06 0.00 0.00 0.00 0.04
-4.2: 0.35 0.09 0.00 0.00 0.00 0.06
-4.0: 0.27 0.07 0.00 0.01 0.00 0.02
-3.8: 0.64 0.19 0.00 0.06 0.00 0.00
-3.6: 0.82 0.25 0.00 0.07 0.00 0.00
-3.4: 0.59 0.19 0.00 0.05 0.00 0.00
-3.2: 0.68 0.22 0.00 0.05 0.01 0.00
-3.0: 0.78 0.26 0.00 0.05 0.01 0.00
-2.8: 0.47 0.16 0.00 0.03 0.01 0.00
-2.6: 0.62 0.22 0.00 0.04 0.01 0.00
-2.4: 0.86 0.31 0.00 0.03 0.01 0.00
-2.2: 1.25 0.47 0.00 0.02 0.01 0.00
-2.0: 1.22 0.47 0.00 0.02 0.01 0.00
-1.8: 1.36 0.53 0.00 0.01 0.02 0.00
-1.6: 1.69 0.69 0.00 0.01 0.03 0.00
-1.4: 2.36 0.99 0.00 0.01 0.05 0.00
-1.2: 2.67 1.15 0.00 0.01 0.05 0.00
-1.0: 2.29 1.01 0.00 0.00 0.03 0.00
-0.8: 0.58 0.26 0.00 0.00 0.00 0.00
-0.6: 0.03 0.01 0.00 0.00 0.00 0.00
-0.4: 0.10 0.04 0.00 0.00 0.00 0.00
-0.2: 0.23 0.09 0.00 0.00 0.00 0.01
0.0: 0.13 0.05 0.00 0.00 0.00 0.00
0.2: 0.01 0.00 0.00 0.00 0.00 0.00
3.2: 0.01 0.00 0.00 0.00 0.00 0.00
3.4: 0.21 0.04 0.01 0.00 0.00 0.06
3.6: 0.54 0.10 0.06 0.00 0.00 0.14
3.8: 0.88 0.18 0.32 0.00 0.00 0.09
4.0: 1.22 0.27 0.54 0.00 0.00 0.08
4.2: 0.44 0.10 0.12 0.00 0.00 0.08
4.4: 0.03 0.01 0.00 0.00 0.00 0.01
6.2: 0.02 0.00 0.00 0.00 0.00 0.00
6.4: 0.04 0.00 0.00 0.01 0.00 0.00
6.6: 0.04 0.00 0.00 0.01 0.00 0.00
6.8: 0.38 0.02 0.00 0.10 0.00 0.00
7.0: 0.58 0.03 0.00 0.14 0.00 0.00
7.2: 0.39 0.02 0.00 0.08 0.00 0.00
7.4: 0.64 0.05 0.00 0.15 0.00 0.00
7.6: 0.60 0.05 0.00 0.14 0.00 0.00
7.8: 0.56 0.04 0.00 0.13 0.00 0.00
8.0: 0.56 0.04 0.00 0.13 0.00 0.00
8.2: 0.68 0.05 0.00 0.14 0.00 0.00
8.4: 0.71 0.05 0.00 0.15 0.00 0.00
8.6: 0.78 0.06 0.00 0.15 0.01 0.00
8.8: 0.65 0.04 0.00 0.12 0.01 0.00

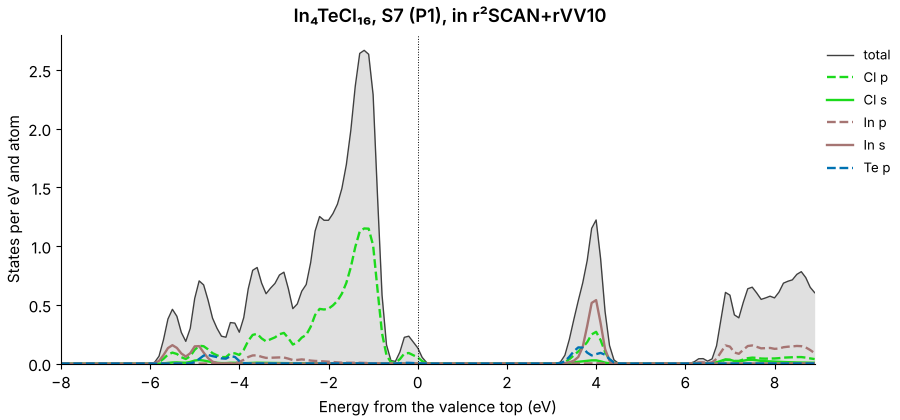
Density of states of S7, smeared by 0.1 eV. The gap on the k-mesh is 3.34 eV. The valence top has most weight on Cl p, and the conduction bottom on Te p. No bands along a path were calculated for this cell of 42 atoms.

S8, an ordered state, has 42 atoms in the cell that was calculated.
Its relaxation, from the learned potential's structure, with the volume in Å³/atom, the pressure in GPa, the largest force in eV/Å and the energy in meV/atom above the last step's:
29.413 +1.29 0.439 +3.18
30.004 +1.07 0.435 +2.72
30.073 +0.04 0.047 -0.04
29.820 +0.09 0.014 0.00
Relaxed:
C2; a 35.399, b 11.029, c 6.433, α 90.0, β 94.2, γ 90.0
In 4c 0.834 0.520 0.946
In 4c 0.834 0.353 0.446
In 4c 0.833 0.019 0.451
In 4c 0.833 0.854 0.951
Te 2a 0.000 0.209 0.000
Te 2b 0.000 0.991 0.500
Cl 4c 0.875 0.362 0.785
Cl 4c 0.876 0.510 0.286
Cl 4c 0.625 0.188 0.179
Cl 4c 0.874 0.013 0.792
Cl 4c 0.873 0.858 0.294
Cl 4c 0.960 0.353 0.141
Cl 4c 0.539 0.347 0.360
Cl 4c 0.543 0.506 0.836
Cl 4c 0.957 0.194 0.665
Cl 4c 0.708 0.511 0.890
Cl 4c 0.706 0.014 0.396
Cl 4c 0.792 0.188 0.579
Cl 4c 0.794 0.361 0.104
Cl 4c 0.874 0.184 0.315
Cl 4c 0.793 0.861 0.611
Cl 4c 0.793 0.685 0.078
In has 6 Cl at 2.52–2.54 Å; Te has 4 Cl at 2.34–2.55 Å.
By those neighbours, the In polyhedra share edges with one another and form sheets; no two Te share an anion. All the bonds between cations and anions together form isolated groups and sheets.

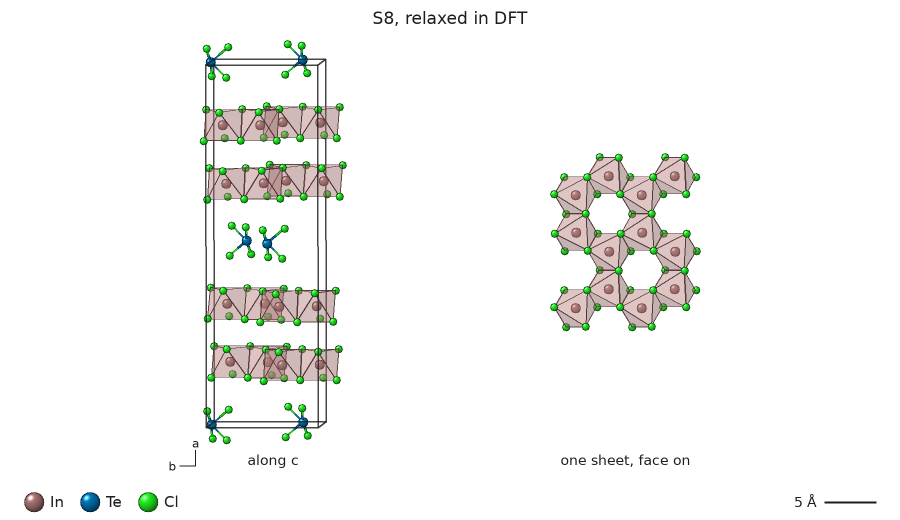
S8, relaxed in DFT, seen along c (left) and as one sheet, face on (right), with its conventional cell outlined. Polyhedra are drawn round In.

Volume 29.82 Å³/atom. Energy 0.0 meV/atom above DFT's lowest, where the learned potential had +0.3 above its own lowest of these.
On the final k-mesh, 4×2×2, the largest force is 0.016 eV/Å.
The gap is 3.34 eV, and the smallest direct one 3.34 eV.
The valence top lies at k = (0.000, 0.500, 0.000) in the calculated cell's axes, and is 74% Cl p, 21% Te s and 4% Te p. Its inverse masses along x, y and z are 0.00, 0.09 and 0.14 per electron mass.
The conduction bottom lies at k = (0.000, 0.000, 0.500) in the calculated cell's axes, and is 40% Te p, 29% Cl p, 20% In s and 9% Cl s. Its inverse masses along x, y and z are 0.60, 0.59 and 0.93 per electron mass.
The relaxation and the bands in r²SCAN+rVV10 took 7419 s on 16 CPU cores (AMD EPYC).
In our DFT code, on that code's own k-mesh, r²SCAN without rVV10 gives a gap of 3.39 eV and the hybrid with 33.1% exact exchange 5.34 eV. That share is 1/ε∞, with ε∞ = 3.02 from r²SCAN's linear response for this state. Adding the shift gives 5.29 eV.
The bands nearest the valence top, in eV from it:
Γ: -0.96 -0.96 -0.94 -0.89 -0.85 -0.81 -0.28 -0.02 3.38 3.50 3.61 3.68 3.75 3.89 3.93 3.94
C: -0.99 -0.97 -0.97 -0.93 -0.90 -0.83 -0.27 0.00 3.39 3.65 3.67 3.71 3.80 3.85 3.96 4.01
C_2: -0.99 -0.97 -0.97 -0.93 -0.90 -0.83 -0.27 0.00 3.39 3.65 3.67 3.71 3.80 3.85 3.96 4.01
Y_2: -0.96 -0.96 -0.94 -0.91 -0.89 -0.84 -0.28 -0.01 3.34 3.57 3.64 3.70 3.73 3.80 3.89 3.98
M_2: -0.95 -0.94 -0.93 -0.90 -0.88 -0.87 -0.24 -0.18 3.50 3.54 3.69 3.78 3.79 3.83 3.96 3.98
D: -0.94 -0.93 -0.91 -0.91 -0.88 -0.86 -0.24 -0.19 3.51 3.51 3.66 3.68 3.79 3.81 3.96 3.97
D_2: -0.94 -0.93 -0.91 -0.91 -0.88 -0.86 -0.24 -0.19 3.51 3.51 3.66 3.68 3.79 3.81 3.96 3.97
A: -0.95 -0.93 -0.93 -0.92 -0.89 -0.86 -0.24 -0.19 3.51 3.54 3.67 3.76 3.82 3.87 3.97 3.98
L_2: -0.94 -0.92 -0.92 -0.91 -0.87 -0.86 -0.24 -0.19 3.51 3.52 3.65 3.72 3.73 3.86 3.93 3.98
V_2: -1.00 -0.97 -0.97 -0.93 -0.89 -0.82 -0.27 0.00 3.39 3.64 3.67 3.71 3.81 3.86 3.95 4.00
0.2 of the way from Γ to C: -0.96 -0.96 -0.94 -0.89 -0.86 -0.81 -0.28 -0.02 3.38 3.52 3.61 3.68 3.75 3.89 3.93 3.95
0.4 of the way from Γ to C: -0.97 -0.96 -0.94 -0.89 -0.88 -0.81 -0.28 -0.01 3.38 3.56 3.62 3.69 3.75 3.89 3.94 3.96
0.6 of the way from Γ to C: -0.98 -0.97 -0.94 -0.90 -0.89 -0.82 -0.27 -0.01 3.39 3.62 3.64 3.70 3.78 3.89 3.94 3.98
0.8 of the way from Γ to C: -1.00 -0.98 -0.95 -0.92 -0.89 -0.82 -0.27 0.00 3.39 3.65 3.65 3.71 3.82 3.87 3.95 4.00
0.2 of the way from C_2 to Y_2: -0.98 -0.97 -0.95 -0.93 -0.90 -0.83 -0.27 0.00 3.38 3.64 3.69 3.70 3.74 3.85 3.97 4.00
0.4 of the way from C_2 to Y_2: -0.97 -0.96 -0.94 -0.93 -0.90 -0.84 -0.27 0.00 3.37 3.63 3.66 3.70 3.72 3.83 3.96 4.00
0.6 of the way from C_2 to Y_2: -0.96 -0.96 -0.94 -0.92 -0.90 -0.84 -0.27 0.00 3.36 3.60 3.64 3.71 3.72 3.81 3.93 3.99
0.8 of the way from C_2 to Y_2: -0.96 -0.96 -0.94 -0.91 -0.89 -0.84 -0.28 -0.01 3.34 3.58 3.64 3.71 3.73 3.80 3.90 3.98
0.2 of the way from Y_2 to Γ: -0.96 -0.95 -0.94 -0.91 -0.89 -0.84 -0.28 -0.01 3.34 3.56 3.63 3.70 3.74 3.80 3.89 3.98
0.4 of the way from Y_2 to Γ: -0.97 -0.95 -0.94 -0.90 -0.87 -0.83 -0.28 -0.01 3.35 3.54 3.62 3.69 3.74 3.82 3.90 3.97
0.6 of the way from Y_2 to Γ: -0.97 -0.95 -0.94 -0.89 -0.86 -0.83 -0.28 -0.01 3.36 3.52 3.62 3.68 3.75 3.85 3.92 3.96
0.8 of the way from Y_2 to Γ: -0.96 -0.95 -0.94 -0.89 -0.85 -0.82 -0.28 -0.02 3.37 3.51 3.61 3.68 3.75 3.87 3.93 3.94
0.2 of the way from Γ to M_2: -0.97 -0.94 -0.93 -0.90 -0.86 -0.81 -0.28 -0.02 3.39 3.53 3.63 3.69 3.74 3.86 3.94 3.95
0.4 of the way from Γ to M_2: -0.95 -0.93 -0.92 -0.91 -0.88 -0.82 -0.28 -0.04 3.43 3.60 3.65 3.73 3.75 3.84 3.93 3.96
0.6 of the way from Γ to M_2: -0.95 -0.93 -0.91 -0.91 -0.89 -0.84 -0.28 -0.08 3.47 3.60 3.67 3.75 3.86 3.87 3.87 3.89
0.8 of the way from Γ to M_2: -0.95 -0.93 -0.91 -0.91 -0.88 -0.86 -0.27 -0.14 3.50 3.56 3.69 3.77 3.81 3.85 3.92 3.96
0.2 of the way from M_2 to D: -0.94 -0.94 -0.92 -0.91 -0.88 -0.87 -0.24 -0.18 3.50 3.54 3.69 3.75 3.81 3.82 3.98 3.98
0.4 of the way from M_2 to D: -0.94 -0.93 -0.92 -0.91 -0.88 -0.87 -0.24 -0.18 3.50 3.53 3.69 3.72 3.81 3.82 3.97 3.99
0.6 of the way from M_2 to D: -0.94 -0.93 -0.91 -0.91 -0.88 -0.87 -0.24 -0.18 3.51 3.52 3.68 3.70 3.79 3.82 3.96 3.98
0.8 of the way from M_2 to D: -0.94 -0.93 -0.91 -0.91 -0.88 -0.87 -0.24 -0.19 3.51 3.52 3.67 3.69 3.79 3.81 3.96 3.97
0.2 of the way from D_2 to A: -0.94 -0.93 -0.91 -0.91 -0.88 -0.86 -0.24 -0.19 3.51 3.52 3.65 3.69 3.81 3.81 3.96 3.96
0.4 of the way from D_2 to A: -0.94 -0.93 -0.91 -0.91 -0.88 -0.86 -0.24 -0.19 3.51 3.52 3.65 3.70 3.81 3.82 3.96 3.96
0.6 of the way from D_2 to A: -0.94 -0.94 -0.92 -0.91 -0.88 -0.86 -0.24 -0.19 3.51 3.53 3.66 3.73 3.81 3.84 3.96 3.97
0.8 of the way from D_2 to A: -0.94 -0.94 -0.92 -0.92 -0.89 -0.86 -0.24 -0.19 3.51 3.54 3.66 3.75 3.82 3.86 3.97 3.98
0.2 of the way from A to Γ: -0.95 -0.94 -0.93 -0.91 -0.88 -0.85 -0.27 -0.14 3.50 3.56 3.67 3.76 3.83 3.88 3.93 3.96
0.4 of the way from A to Γ: -0.94 -0.94 -0.91 -0.90 -0.89 -0.83 -0.28 -0.08 3.48 3.60 3.66 3.74 3.85 3.86 3.89 3.93
0.6 of the way from A to Γ: -0.94 -0.94 -0.92 -0.91 -0.87 -0.82 -0.28 -0.04 3.44 3.59 3.65 3.72 3.74 3.87 3.94 3.96
0.8 of the way from A to Γ: -0.97 -0.94 -0.93 -0.89 -0.86 -0.81 -0.28 -0.02 3.40 3.53 3.63 3.69 3.73 3.88 3.93 3.96
0.2 of the way from L_2 to Γ: -0.96 -0.94 -0.92 -0.91 -0.88 -0.85 -0.26 -0.14 3.50 3.54 3.67 3.73 3.74 3.85 3.95 3.98
0.4 of the way from L_2 to Γ: -0.96 -0.95 -0.93 -0.91 -0.90 -0.83 -0.28 -0.08 3.48 3.59 3.67 3.73 3.81 3.87 3.93 3.95
0.6 of the way from L_2 to Γ: -0.95 -0.94 -0.93 -0.91 -0.89 -0.82 -0.28 -0.03 3.44 3.61 3.65 3.72 3.79 3.87 3.92 3.94
0.8 of the way from L_2 to Γ: -0.96 -0.94 -0.93 -0.90 -0.86 -0.81 -0.28 -0.02 3.40 3.54 3.63 3.69 3.74 3.88 3.94 3.96
0.2 of the way from Γ to V_2: -0.96 -0.96 -0.94 -0.89 -0.86 -0.81 -0.28 -0.02 3.38 3.51 3.61 3.68 3.75 3.88 3.93 3.94
0.4 of the way from Γ to V_2: -0.97 -0.96 -0.94 -0.89 -0.88 -0.82 -0.28 -0.01 3.38 3.56 3.62 3.69 3.75 3.88 3.94 3.96
0.6 of the way from Γ to V_2: -0.98 -0.97 -0.94 -0.90 -0.89 -0.82 -0.27 -0.01 3.39 3.61 3.64 3.70 3.76 3.88 3.95 3.98
0.8 of the way from Γ to V_2: -0.99 -0.98 -0.95 -0.93 -0.89 -0.82 -0.27 0.00 3.39 3.64 3.66 3.71 3.78 3.87 3.96 4.00
The density of states per eV and atom, smeared by 0.1 eV, against the energy in eV from the valence top. An orbital's share counts only what lies in the atoms' spheres. Energies with no states are left out. Columns: total, Cl p, In s, In p, In d, Te p.
-5.8: 0.05 0.01 0.02 0.00 0.00 0.00
-5.6: 0.37 0.07 0.13 0.00 0.00 0.00
-5.4: 0.41 0.08 0.14 0.00 0.00 0.00
-5.2: 0.20 0.04 0.06 0.00 0.00 0.00
-5.0: 0.56 0.12 0.15 0.00 0.00 0.01
-4.8: 0.66 0.14 0.09 0.00 0.00 0.07
-4.6: 0.38 0.09 0.01 0.00 0.00 0.06
-4.4: 0.24 0.06 0.00 0.00 0.00 0.05
-4.2: 0.33 0.08 0.00 0.00 0.00 0.06
-4.0: 0.29 0.08 0.00 0.01 0.00 0.03
-3.8: 0.67 0.20 0.00 0.06 0.00 0.00
-3.6: 0.77 0.24 0.00 0.07 0.00 0.00
-3.4: 0.55 0.18 0.00 0.05 0.00 0.00
-3.2: 0.71 0.23 0.00 0.05 0.01 0.00
-3.0: 0.76 0.25 0.00 0.05 0.01 0.00
-2.8: 0.48 0.17 0.00 0.03 0.01 0.00
-2.6: 0.61 0.22 0.00 0.03 0.01 0.00
-2.4: 0.85 0.31 0.00 0.03 0.01 0.00
-2.2: 1.27 0.47 0.00 0.02 0.01 0.00
-2.0: 1.25 0.48 0.00 0.02 0.01 0.00
-1.8: 1.28 0.50 0.00 0.01 0.02 0.00
-1.6: 1.72 0.70 0.00 0.01 0.03 0.00
-1.4: 2.37 1.00 0.00 0.01 0.05 0.00
-1.2: 2.42 1.04 0.00 0.01 0.04 0.00
-1.0: 2.41 1.06 0.00 0.00 0.03 0.00
-0.8: 0.74 0.33 0.00 0.00 0.01 0.00
-0.6: 0.02 0.01 0.00 0.00 0.00 0.00
-0.4: 0.09 0.03 0.00 0.00 0.00 0.00
-0.2: 0.23 0.09 0.00 0.00 0.00 0.01
0.0: 0.14 0.06 0.00 0.00 0.00 0.00
0.2: 0.01 0.00 0.00 0.00 0.00 0.00
3.2: 0.01 0.00 0.00 0.00 0.00 0.00
3.4: 0.20 0.04 0.01 0.00 0.00 0.06
3.6: 0.53 0.10 0.07 0.00 0.00 0.13
3.8: 0.77 0.16 0.26 0.00 0.00 0.10
4.0: 1.20 0.26 0.52 0.00 0.00 0.08
4.2: 0.58 0.13 0.19 0.00 0.00 0.08
4.4: 0.04 0.01 0.01 0.00 0.00 0.01
6.2: 0.01 0.00 0.00 0.00 0.00 0.00
6.4: 0.04 0.00 0.00 0.01 0.00 0.00
6.6: 0.04 0.00 0.00 0.01 0.00 0.00
6.8: 0.41 0.02 0.00 0.10 0.00 0.00
7.0: 0.44 0.02 0.00 0.11 0.00 0.00
7.2: 0.44 0.03 0.00 0.10 0.00 0.00
7.4: 0.58 0.04 0.00 0.14 0.00 0.00
7.6: 0.59 0.05 0.00 0.14 0.00 0.00
7.8: 0.67 0.05 0.00 0.16 0.00 0.00
8.0: 0.59 0.05 0.00 0.13 0.00 0.00
8.2: 0.67 0.05 0.00 0.13 0.00 0.00
8.4: 0.70 0.05 0.00 0.14 0.00 0.00
8.6: 0.73 0.05 0.00 0.14 0.01 0.00
8.8: 0.69 0.05 0.00 0.14 0.01 0.00
9.0: 0.78 0.05 0.00 0.11 0.02 0.00
9.2: 0.80 0.05 0.00 0.08 0.02 0.00
9.4: 0.82 0.05 0.00 0.07 0.02 0.00
9.6: 0.85 0.05 0.00 0.05 0.03 0.00
9.8: 0.95 0.05 0.00 0.04 0.04 0.00
10.0: 0.96 0.05 0.00 0.03 0.03 0.00
10.2: 0.91 0.06 0.00 0.03 0.03 0.00
10.4: 1.00 0.07 0.00 0.04 0.03 0.00
10.6: 0.90 0.06 0.00 0.03 0.02 0.00
10.8: 0.79 0.06 0.00 0.03 0.02 0.00
11.0: 0.80 0.06 0.00 0.02 0.02 0.00
11.2: 0.77 0.05 0.00 0.02 0.02 0.00

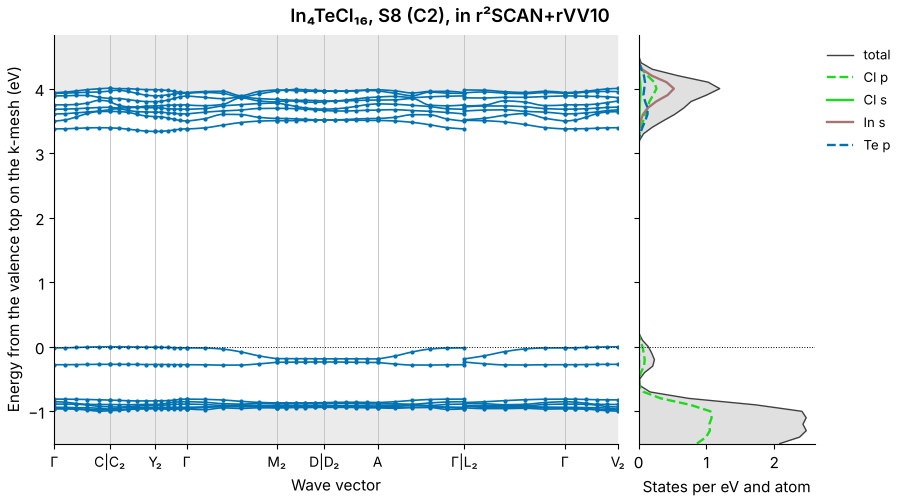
Bands and density of states of S8, in its cell of 42 atoms. The gap is 3.34 eV and indirect. The valence top lies at k = (0.00, 0.50, 0.00) in the calculated cell's axes with most weight on Cl p, and the conduction bottom at k = (0.00, 0.00, 0.50) in the calculated cell's axes with most on Te p. Dots are calculated levels and lines join them in order of energy; only 16 bands round the valence top were kept, and any others lie in the grey areas.
